# The electronic structure of Ti2Sn3S7O28, state by state

The nominal charges in Ti2Sn3S7O28 are Ti +4, Sn +2, S +6 and O -2. A search with a learned interatomic potential found its low states, of which a few were chosen to stand for the rest. The states were relaxed in DFT (VASP 6.6.1, r²SCAN+rVV10, PAW, a cutoff of 600 eV, no spin-orbit coupling and no U), keeping their symmetry. They were picked by the potential's energies, as the lowest states of the close polymorphs and of some unlike ones, with samples of the orderings, so some low states are left out. The relaxations used a coarser k-mesh than the final energies and bands. A structure is given by its space group, its conventional cell in Å and degrees, and one atom of each site, with its Wyckoff position and fractional coordinates. Wave vectors and meshes refer to the primitive cell that was calculated, which isn't always the one printed. An atom's neighbours are those within 1.2 times the distance of its nearest, with each distance scaled by the two atoms' covalent radii, and any within the sum of those radii.

F1-1, one ordering of polymorph F1, has 40 atoms in the cell that was calculated.
Its relaxation, from the learned potential's structure, with the volume in Å³/atom, the pressure in GPa, the largest force in eV/Å and the energy in meV/atom above the last step's:
13.766 +1.50 0.392 +1.60
13.493 +2.14 0.388 +1.99
13.724 +0.15 0.793 +0.70
13.712 -0.76 0.321 +0.62
13.750 -0.22 0.122 +0.41
13.733 +0.26 0.150 +0.12
13.712 +0.02 0.073 +0.07
13.726 -0.12 0.035 0.00
Relaxed:
P1; a 4.930, b 9.474, c 12.263, α 104.1, β 95.9, γ 94.8
Ti 0.515 0.470 0.739
Ti 0.125 0.633 0.410
Sn 0.358 0.546 0.145
Sn 0.139 0.199 0.488
Sn 0.751 0.008 0.888
S 0.623 0.826 0.360
S 0.311 0.280 0.923
S 0.055 0.680 0.695
S 0.704 0.144 0.660
S 0.842 0.651 0.008
S 0.590 0.409 0.358
S 0.154 0.031 0.163
O 0.584 0.238 0.946
O 0.153 0.681 0.585
O 0.722 0.974 0.367
O 0.371 0.813 0.416
O 0.988 0.823 0.752
O 0.113 0.152 0.868
O 0.700 0.544 0.064
O 0.503 0.261 0.361
O 0.515 0.124 0.555
O 0.599 0.043 0.724
O 0.880 0.451 0.410
O 0.766 0.796 0.045
O 0.284 0.638 0.767
O 0.825 0.752 0.419
O 0.311 0.388 0.854
O 0.810 0.567 0.670
O 0.207 0.351 0.033
O 0.568 0.744 0.239
O 0.566 0.421 0.239
O 0.978 0.112 0.630
O 0.146 0.652 0.043
O 0.430 0.517 0.427
O 0.789 0.589 0.886
O 0.727 0.298 0.730
O 0.306 0.388 0.618
O 0.102 0.576 0.262
O 0.943 0.128 0.172
O 0.281 0.008 0.060
Ti has 6 O at 1.69–2.15 Å; Sn has 3 to 6 O at 1.99–2.56 Å (uncounted ones from 2.61); S has 2 or 4 O at 1.42–1.52 Å.
By those neighbours, no two Ti share an anion; no two Sn share an anion; no two S share an anion. All the bonds between cations and anions together form isolated groups and a three-dimensional network.

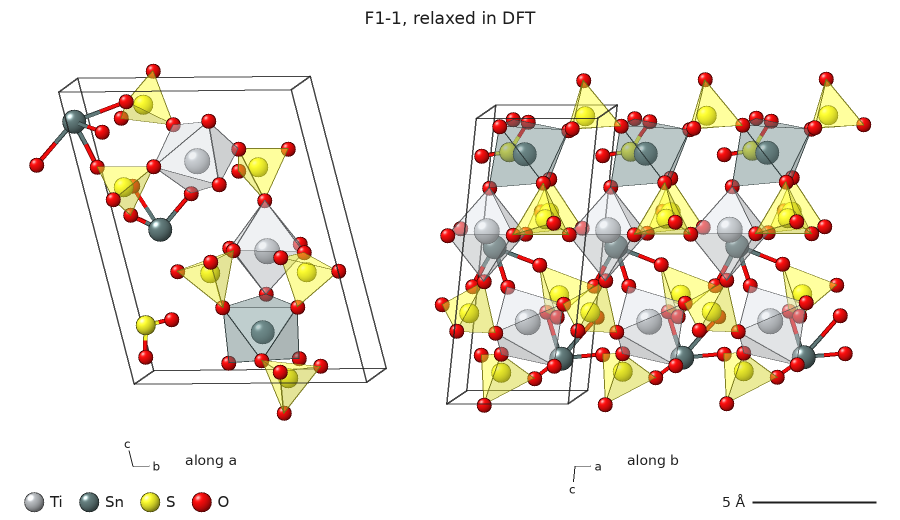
F1-1, relaxed in DFT, seen along a (left) and along b (right), with its conventional cell outlined. Polyhedra are drawn round Ti, Sn and S where four to nine neighbours enclose it.

Volume 13.73 Å³/atom. Energy 0.0 meV/atom above DFT's lowest, where the learned potential had 0.0 above its own lowest of these.
On the final k-mesh, 5×3×2, the largest force is 0.037 eV/Å.
The gap is 2.26 eV, and direct to within rounding.
The valence top lies at k = (0.000, 0.333, 0.500) in the calculated cell's axes, and is 52% O p, 28% Sn s, 10% Sn p, 4% O s and 3% Ti d. Its inverse masses along x, y and z are 0.22, 0.10 and 0.03 per electron mass.
The conduction bottom lies at k = (0.000, 0.333, 0.000) in the calculated cell's axes, and is 90% Ti d and 7% O p. Its inverse masses along x, y and z are 0.53, 0.01 and 0.00 per electron mass.
The relaxation and the bands in r²SCAN+rVV10 took 3734 s on 16 CPU cores (AMD EPYC).
In our DFT code, on that code's own k-mesh, r²SCAN without rVV10 gives a gap of 2.25 eV and the hybrid with 32.0% exact exchange 4.68 eV. That share is 1/ε∞, with ε∞ = 3.13 from r²SCAN's linear response for this state. Adding the shift gives 4.69 eV.
The bands nearest the valence top, in eV from it:
Γ: -1.29 -1.24 -1.18 -1.15 -1.06 -1.02 -0.47 -0.03 2.26 2.71 2.77 2.80 2.88 3.44 3.65 3.88
X: -1.30 -1.26 -1.23 -1.16 -1.08 -1.04 -0.47 -0.16 2.45 2.60 2.69 2.85 2.98 3.51 3.64 4.09
Y: -1.30 -1.25 -1.17 -1.16 -1.05 -1.02 -0.48 -0.02 2.26 2.71 2.77 2.80 2.88 3.46 3.65 3.88
Z: -1.33 -1.28 -1.21 -1.11 -1.08 -0.96 -0.39 0.01 2.26 2.70 2.77 2.80 2.89 3.44 3.65 3.85
R_2: -1.33 -1.29 -1.22 -1.09 -1.07 -1.04 -0.42 -0.18 2.43 2.60 2.69 2.84 2.99 3.51 3.64 4.11
T_2: -1.34 -1.28 -1.19 -1.15 -1.06 -0.96 -0.40 0.01 2.26 2.70 2.76 2.81 2.89 3.45 3.65 3.87
U_2: -1.31 -1.29 -1.23 -1.09 -1.08 -1.04 -0.43 -0.17 2.43 2.61 2.69 2.84 2.99 3.51 3.63 4.08
V_2: -1.30 -1.25 -1.23 -1.16 -1.08 -1.05 -0.47 -0.15 2.45 2.59 2.69 2.85 2.99 3.51 3.65 4.10
0.2 of the way from Γ to X: -1.31 -1.25 -1.19 -1.14 -1.06 -1.03 -0.47 -0.03 2.29 2.70 2.75 2.81 2.89 3.45 3.65 3.91
0.4 of the way from Γ to X: -1.34 -1.27 -1.20 -1.14 -1.07 -1.04 -0.47 -0.05 2.36 2.69 2.72 2.83 2.91 3.47 3.64 3.98
0.6 of the way from Γ to X: -1.33 -1.26 -1.21 -1.15 -1.08 -1.05 -0.47 -0.09 2.42 2.65 2.70 2.84 2.94 3.49 3.64 4.04
0.8 of the way from Γ to X: -1.31 -1.26 -1.22 -1.16 -1.08 -1.05 -0.47 -0.14 2.45 2.61 2.69 2.85 2.97 3.50 3.64 4.08
0.2 of the way from Y to Γ: -1.30 -1.25 -1.17 -1.16 -1.05 -1.02 -0.48 -0.02 2.26 2.71 2.77 2.80 2.88 3.45 3.65 3.88
0.4 of the way from Y to Γ: -1.30 -1.25 -1.17 -1.16 -1.05 -1.02 -0.47 -0.03 2.26 2.71 2.77 2.80 2.88 3.45 3.65 3.88
0.6 of the way from Y to Γ: -1.30 -1.24 -1.18 -1.15 -1.05 -1.02 -0.47 -0.03 2.26 2.71 2.77 2.80 2.88 3.45 3.65 3.88
0.8 of the way from Y to Γ: -1.29 -1.24 -1.18 -1.15 -1.05 -1.02 -0.47 -0.03 2.26 2.71 2.77 2.80 2.88 3.45 3.65 3.88
0.2 of the way from Γ to Z: -1.30 -1.25 -1.19 -1.14 -1.06 -1.02 -0.46 -0.02 2.26 2.71 2.77 2.80 2.88 3.44 3.65 3.88
0.4 of the way from Γ to Z: -1.31 -1.26 -1.19 -1.13 -1.06 -1.00 -0.44 -0.02 2.26 2.71 2.77 2.80 2.88 3.44 3.65 3.87
0.6 of the way from Γ to Z: -1.32 -1.27 -1.20 -1.12 -1.07 -0.98 -0.42 -0.01 2.26 2.71 2.77 2.80 2.88 3.44 3.65 3.86
0.8 of the way from Γ to Z: -1.33 -1.28 -1.20 -1.12 -1.08 -0.96 -0.40 0.00 2.26 2.70 2.77 2.80 2.89 3.44 3.65 3.85
0.2 of the way from R_2 to Γ: -1.33 -1.29 -1.21 -1.10 -1.07 -1.04 -0.43 -0.16 2.43 2.61 2.69 2.84 2.98 3.50 3.64 4.09
0.4 of the way from R_2 to Γ: -1.34 -1.29 -1.19 -1.12 -1.07 -1.03 -0.44 -0.12 2.42 2.65 2.70 2.84 2.95 3.49 3.64 4.05
0.6 of the way from R_2 to Γ: -1.35 -1.28 -1.18 -1.13 -1.07 -1.02 -0.45 -0.07 2.37 2.69 2.72 2.83 2.91 3.47 3.64 3.98
0.8 of the way from R_2 to Γ: -1.31 -1.26 -1.19 -1.14 -1.06 -1.02 -0.46 -0.04 2.30 2.70 2.75 2.81 2.89 3.45 3.65 3.91
0.2 of the way from Γ to T_2: -1.30 -1.25 -1.19 -1.14 -1.06 -1.02 -0.46 -0.02 2.26 2.71 2.77 2.80 2.88 3.44 3.65 3.88
0.4 of the way from Γ to T_2: -1.31 -1.26 -1.19 -1.13 -1.06 -1.00 -0.45 -0.01 2.26 2.71 2.77 2.80 2.88 3.45 3.65 3.88
0.6 of the way from Γ to T_2: -1.33 -1.27 -1.20 -1.13 -1.06 -0.98 -0.42 0.00 2.26 2.71 2.76 2.81 2.88 3.45 3.65 3.87
0.8 of the way from Γ to T_2: -1.34 -1.28 -1.20 -1.14 -1.06 -0.96 -0.41 0.01 2.26 2.70 2.76 2.81 2.89 3.45 3.65 3.87
0.2 of the way from U_2 to Γ: -1.33 -1.29 -1.21 -1.10 -1.08 -1.04 -0.43 -0.15 2.43 2.62 2.69 2.84 2.98 3.50 3.63 4.08
0.4 of the way from U_2 to Γ: -1.35 -1.28 -1.19 -1.12 -1.08 -1.03 -0.43 -0.11 2.42 2.65 2.70 2.84 2.95 3.49 3.63 4.05
0.6 of the way from U_2 to Γ: -1.34 -1.27 -1.18 -1.13 -1.07 -1.02 -0.45 -0.07 2.37 2.69 2.72 2.83 2.91 3.46 3.64 3.98
0.8 of the way from U_2 to Γ: -1.31 -1.25 -1.18 -1.14 -1.06 -1.02 -0.46 -0.04 2.30 2.70 2.75 2.81 2.89 3.45 3.64 3.92
0.2 of the way from Γ to V_2: -1.31 -1.25 -1.19 -1.14 -1.06 -1.03 -0.47 -0.03 2.29 2.70 2.76 2.81 2.89 3.45 3.65 3.91
0.4 of the way from Γ to V_2: -1.34 -1.27 -1.20 -1.14 -1.08 -1.03 -0.47 -0.05 2.36 2.69 2.73 2.82 2.91 3.47 3.64 3.98
0.6 of the way from Γ to V_2: -1.33 -1.26 -1.21 -1.15 -1.08 -1.04 -0.47 -0.09 2.42 2.65 2.70 2.84 2.94 3.49 3.64 4.05
0.8 of the way from Γ to V_2: -1.31 -1.25 -1.22 -1.16 -1.08 -1.04 -0.47 -0.13 2.45 2.61 2.69 2.85 2.97 3.50 3.65 4.09
The density of states per eV and atom, smeared by 0.1 eV, against the energy in eV from the valence top. An orbital's share counts only what lies in the atoms' spheres. Energies with no states are left out. Columns: total, O s, O p, S p, Ti d, Sn p.
-8.0: 0.35 0.03 0.18 0.04 0.01 0.00
-7.8: 0.38 0.03 0.19 0.04 0.00 0.00
-7.6: 0.47 0.04 0.24 0.05 0.01 0.00
-7.4: 0.50 0.04 0.25 0.06 0.01 0.00
-7.2: 0.56 0.05 0.28 0.06 0.01 0.00
-7.0: 0.34 0.03 0.17 0.04 0.00 0.00
-6.8: 0.45 0.05 0.22 0.05 0.00 0.00
-6.6: 0.30 0.03 0.15 0.03 0.00 0.00
-6.4: 0.01 0.00 0.01 0.00 0.00 0.00
-6.0: 0.14 0.01 0.07 0.01 0.00 0.00
-5.8: 0.53 0.03 0.25 0.05 0.00 0.00
-5.6: 0.34 0.01 0.16 0.03 0.00 0.00
-5.4: 0.21 0.01 0.10 0.01 0.01 0.00
-5.2: 0.18 0.01 0.10 0.00 0.00 0.00
-5.0: 0.34 0.01 0.19 0.00 0.01 0.01
-4.8: 0.49 0.01 0.29 0.00 0.01 0.01
-4.6: 0.42 0.01 0.25 0.00 0.01 0.01
-4.4: 0.57 0.01 0.34 0.00 0.01 0.01
-4.2: 0.72 0.01 0.45 0.00 0.01 0.01
-4.0: 0.82 0.01 0.52 0.00 0.01 0.01
-3.8: 0.75 0.01 0.48 0.00 0.01 0.01
-3.6: 0.76 0.01 0.51 0.00 0.01 0.00
-3.4: 0.72 0.00 0.49 0.00 0.01 0.00
-3.2: 0.75 0.00 0.51 0.00 0.01 0.00
-3.0: 0.60 0.00 0.42 0.00 0.01 0.00
-2.8: 0.53 0.00 0.38 0.00 0.01 0.00
-2.6: 0.40 0.00 0.28 0.00 0.01 0.00
-2.4: 0.48 0.00 0.32 0.00 0.02 0.00
-2.2: 0.64 0.00 0.44 0.00 0.02 0.00
-2.0: 0.75 0.00 0.53 0.00 0.02 0.00
-1.8: 0.93 0.00 0.67 0.00 0.02 0.01
-1.6: 0.87 0.00 0.64 0.01 0.01 0.00
-1.4: 0.82 0.00 0.61 0.01 0.01 0.00
-1.2: 0.78 0.00 0.60 0.00 0.00 0.00
-1.0: 0.46 0.00 0.36 0.00 0.00 0.00
-0.8: 0.03 0.00 0.02 0.00 0.00 0.00
-0.6: 0.06 0.00 0.03 0.00 0.00 0.00
-0.4: 0.18 0.00 0.09 0.00 0.00 0.01
-0.2: 0.12 0.00 0.04 0.00 0.00 0.01
0.0: 0.14 0.00 0.05 0.00 0.00 0.01
0.2: 0.01 0.00 0.00 0.00 0.00 0.00
2.2: 0.06 0.00 0.00 0.00 0.05 0.00
2.4: 0.17 0.00 0.02 0.00 0.13 0.00
2.6: 0.30 0.00 0.06 0.02 0.12 0.00
2.8: 0.50 0.00 0.08 0.02 0.27 0.00
3.0: 0.21 0.00 0.02 0.00 0.15 0.00
3.2: 0.01 0.00 0.00 0.00 0.01 0.00
3.4: 0.15 0.00 0.02 0.00 0.11 0.00
3.6: 0.28 0.00 0.04 0.00 0.19 0.00
3.8: 0.11 0.01 0.02 0.00 0.05 0.00
4.0: 0.15 0.01 0.04 0.00 0.03 0.00
4.2: 0.09 0.01 0.02 0.00 0.04 0.00
4.4: 0.28 0.01 0.03 0.01 0.19 0.01
4.6: 0.14 0.01 0.01 0.00 0.10 0.00
4.8: 0.10 0.00 0.01 0.00 0.03 0.02
5.0: 0.27 0.01 0.02 0.00 0.03 0.09
5.2: 0.17 0.01 0.01 0.00 0.03 0.05
5.4: 0.14 0.01 0.02 0.00 0.06 0.02
5.6: 0.15 0.01 0.02 0.00 0.04 0.03
5.8: 0.22 0.01 0.02 0.00 0.04 0.06
6.0: 0.22 0.01 0.02 0.01 0.06 0.05
6.2: 0.10 0.01 0.01 0.00 0.01 0.03
6.4: 0.22 0.01 0.03 0.01 0.01 0.07
6.6: 0.16 0.01 0.02 0.00 0.01 0.05
6.8: 0.03 0.00 0.00 0.00 0.00 0.01
7.0: 0.03 0.00 0.00 0.00 0.00 0.00
7.2: 0.18 0.01 0.03 0.01 0.00 0.02
7.4: 0.29 0.02 0.05 0.01 0.01 0.03
7.6: 0.21 0.02 0.03 0.01 0.00 0.03
7.8: 0.20 0.02 0.03 0.01 0.00 0.03
8.0: 0.20 0.01 0.03 0.01 0.00 0.03
8.2: 0.25 0.01 0.04 0.02 0.00 0.02
8.4: 0.30 0.02 0.06 0.02 0.00 0.03
8.6: 0.29 0.02 0.06 0.02 0.00 0.02
8.8: 0.47 0.02 0.11 0.04 0.00 0.02
9.0: 0.55 0.02 0.13 0.05 0.00 0.01
9.2: 0.59 0.02 0.14 0.06 0.01 0.01
9.4: 0.69 0.02 0.17 0.07 0.01 0.01
9.6: 0.69 0.02 0.17 0.07 0.01 0.01
9.8: 0.65 0.02 0.17 0.06 0.01 0.01
10.0: 0.61 0.02 0.16 0.05 0.01 0.01
10.2: 0.54 0.01 0.14 0.04 0.01 0.01
10.4: 0.48 0.01 0.13 0.04 0.01 0.01
10.6: 0.40 0.01 0.10 0.02 0.01 0.01
10.8: 0.39 0.01 0.09 0.02 0.00 0.01
11.0: 0.34 0.01 0.07 0.01 0.00 0.02
11.2: 0.34 0.01 0.07 0.01 0.00 0.02
11.4: 0.31 0.01 0.05 0.01 0.00 0.02
11.6: 0.30 0.01 0.05 0.01 0.00 0.02
11.8: 0.32 0.01 0.05 0.01 0.00 0.02
12.0: 0.35 0.01 0.06 0.01 0.00 0.02
12.2: 0.28 0.01 0.04 0.01 0.00 0.02
12.4: 0.34 0.01 0.05 0.01 0.00 0.02
12.6: 0.29 0.01 0.04 0.01 0.00 0.01
12.8: 0.31 0.01 0.04 0.01 0.00 0.01
13.0: 0.35 0.01 0.04 0.01 0.00 0.01
13.2: 0.36 0.01 0.04 0.01 0.00 0.01
13.4: 0.30 0.01 0.04 0.01 0.00 0.01
13.6: 0.37 0.01 0.04 0.01 0.00 0.01
13.8: 0.34 0.01 0.04 0.01 0.00 0.01
14.0: 0.31 0.01 0.04 0.01 0.00 0.01

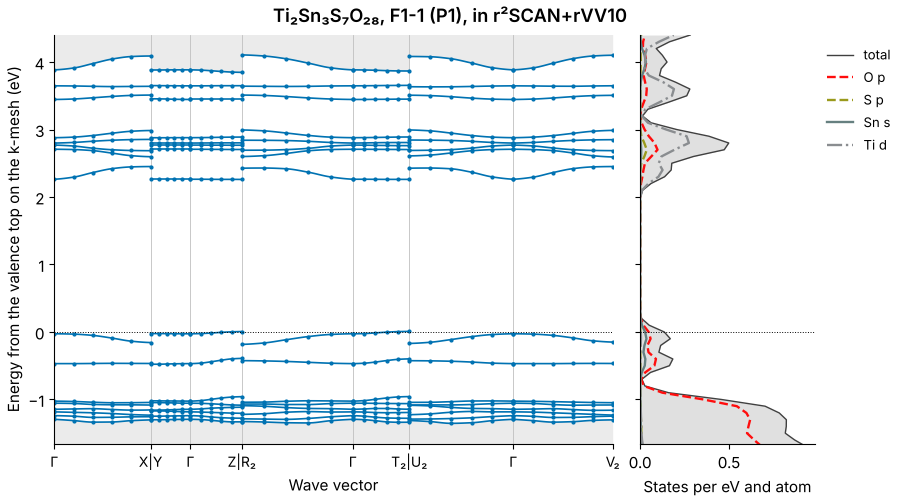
Bands and density of states of F1-1, in its cell of 40 atoms. The gap is 2.26 eV and direct to within 0.005 eV. The valence top lies at k = (0.00, 0.33, 0.50) in the calculated cell's axes with most weight on O p, and the conduction bottom at k = (0.00, 0.33, 0.00) in the calculated cell's axes with most on Ti d. Dots are calculated levels and lines join them in order of energy; only 16 bands round the valence top were kept, and any others lie in the grey areas.

F1-2, an ordering of polymorph F1, has 40 atoms in the cell that was calculated.
Its relaxation, from the learned potential's structure, with the volume in Å³/atom, the pressure in GPa, the largest force in eV/Å and the energy in meV/atom above the last step's:
13.768 +1.51 0.381 +1.68
13.494 +2.05 0.408 +1.89
13.750 +0.32 0.888 +1.09
13.695 -1.21 0.456 +1.23
13.685 -0.39 0.144 +0.41
13.709 +0.39 0.219 +0.27
13.695 0.00 0.084 +0.06
13.671 -0.21 0.088 +0.10
13.668 -0.10 0.050 +0.02
13.645 -0.08 0.051 +0.02
13.655 -0.09 0.032 0.00
Relaxed:
P1; a 4.927, b 9.498, c 12.148, α 103.6, β 95.5, γ 95.3
Ti 0.516 0.465 0.739
Ti 0.335 0.549 0.145
Sn 0.155 0.188 0.490
Sn 0.729 0.016 0.900
Sn 0.112 0.634 0.414
S 0.611 0.827 0.355
S 0.310 0.280 0.929
S 0.055 0.678 0.696
S 0.720 0.146 0.664
S 0.838 0.649 0.006
S 0.578 0.407 0.353
S 0.146 0.029 0.163
O 0.587 0.241 0.952
O 0.172 0.689 0.587
O 0.705 0.971 0.350
O 0.348 0.824 0.410
O 0.988 0.817 0.755
O 0.116 0.148 0.881
O 0.672 0.552 0.060
O 0.487 0.259 0.353
O 0.545 0.127 0.555
O 0.601 0.047 0.728
O 0.874 0.440 0.405
O 0.793 0.800 0.043
O 0.282 0.632 0.766
O 0.804 0.765 0.430
O 0.309 0.379 0.851
O 0.813 0.564 0.664
O 0.215 0.357 0.038
O 0.567 0.727 0.240
O 0.558 0.432 0.238
O 0.997 0.115 0.640
O 0.138 0.637 0.040
O 0.434 0.513 0.431
O 0.785 0.592 0.883
O 0.738 0.300 0.733
O 0.313 0.383 0.616
O 0.102 0.570 0.245
O 0.938 0.119 0.140
O 0.336 0.998 0.080
Ti has 6 O at 1.69–2.13 Å; Sn has 3 or 6 O at 2.00–2.28 Å; S has 2 or 4 O at 1.42–1.52 Å.
By those neighbours, no two Ti share an anion; no two Sn share an anion; no two S share an anion. All the bonds between cations and anions together form isolated groups and sheets.

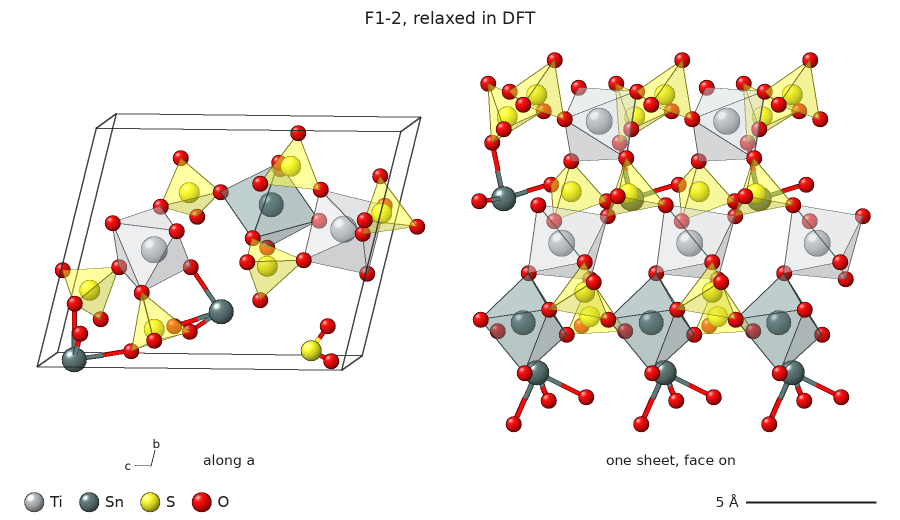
F1-2, relaxed in DFT, seen along a (left) and as one sheet, face on (right), with its conventional cell outlined. Polyhedra are drawn round Ti, Sn and S where four to nine neighbours enclose it.

Volume 13.66 Å³/atom. Energy +0.2 meV/atom above DFT's lowest, where the learned potential had +1.0 above its own lowest of these.
On the final k-mesh, 5×3×2, the largest force is 0.029 eV/Å.
The gap is 2.66 eV, and the smallest direct one 2.67 eV.
The valence top lies at k = (0.000, 0.333, 0.500) in the calculated cell's axes, and is 54% O p, 27% Sn s, 10% Sn p and 3% O s. Its inverse masses along x, y and z are 0.17, 0.01 and 0.24 per electron mass.
The conduction bottom lies at k = (-0.400, 0.333, 0.000) in the calculated cell's axes, and is 81% Ti d and 14% O p. Its inverse masses along x, y and z are 0.05, 0.02 and 0.05 per electron mass.
The relaxation and the bands in r²SCAN+rVV10 took 6822 s on 16 CPU cores (Intel(R) Xeon(R) Processor).
In our DFT code, on that code's own k-mesh, r²SCAN without rVV10 gives a gap of 2.65 eV and the hybrid with 32.0% exact exchange 5.09 eV. That share is 1/ε∞, with ε∞ = 3.13 from r²SCAN's linear response for F1-1, since this one's own ε∞ wasn't calculated. Adding the shift gives 5.09 eV.
The density of states per eV and atom, smeared by 0.1 eV, against the energy in eV from the valence top. An orbital's share counts only what lies in the atoms' spheres. Energies with no states are left out. Columns: total, O s, O p, S p, Ti d, Sn p.
-8.0: 0.23 0.01 0.11 0.02 0.00 0.00
-7.8: 0.39 0.03 0.19 0.04 0.01 0.00
-7.6: 0.50 0.04 0.25 0.06 0.01 0.00
-7.4: 0.57 0.05 0.29 0.06 0.01 0.00
-7.2: 0.63 0.06 0.32 0.07 0.01 0.00
-7.0: 0.36 0.03 0.18 0.04 0.00 0.00
-6.8: 0.33 0.03 0.16 0.04 0.00 0.00
-6.6: 0.33 0.03 0.16 0.04 0.00 0.00
-6.4: 0.15 0.02 0.08 0.02 0.00 0.00
-6.2: 0.01 0.00 0.01 0.00 0.00 0.00
-6.0: 0.17 0.01 0.09 0.01 0.00 0.00
-5.8: 0.30 0.02 0.16 0.02 0.00 0.00
-5.6: 0.38 0.02 0.18 0.04 0.00 0.00
-5.4: 0.33 0.01 0.15 0.02 0.01 0.00
-5.2: 0.19 0.01 0.10 0.00 0.00 0.01
-5.0: 0.23 0.01 0.13 0.00 0.00 0.01
-4.8: 0.40 0.01 0.23 0.00 0.01 0.01
-4.6: 0.38 0.01 0.23 0.00 0.01 0.00
-4.4: 0.57 0.01 0.35 0.00 0.01 0.01
-4.2: 0.72 0.01 0.44 0.00 0.01 0.01
-4.0: 0.82 0.01 0.52 0.00 0.02 0.01
-3.8: 0.78 0.01 0.50 0.00 0.01 0.01
-3.6: 0.80 0.01 0.53 0.00 0.02 0.01
-3.4: 0.72 0.00 0.49 0.00 0.01 0.00
-3.2: 0.62 0.00 0.42 0.00 0.01 0.00
-3.0: 0.66 0.00 0.45 0.00 0.01 0.00
-2.8: 0.53 0.00 0.37 0.00 0.01 0.00
-2.6: 0.39 0.00 0.27 0.00 0.01 0.00
-2.4: 0.52 0.00 0.36 0.00 0.02 0.00
-2.2: 0.60 0.00 0.41 0.00 0.02 0.00
-2.0: 0.81 0.00 0.58 0.00 0.02 0.00
-1.8: 0.90 0.00 0.64 0.00 0.02 0.01
-1.6: 0.80 0.00 0.59 0.00 0.01 0.01
-1.4: 0.81 0.00 0.60 0.01 0.01 0.00
-1.2: 0.79 0.00 0.60 0.00 0.01 0.00
-1.0: 0.57 0.00 0.44 0.00 0.00 0.00
-0.8: 0.18 0.00 0.14 0.00 0.00 0.00
-0.6: 0.01 0.00 0.00 0.00 0.00 0.00
-0.4: 0.11 0.00 0.05 0.00 0.00 0.00
-0.2: 0.25 0.00 0.10 0.00 0.00 0.01
0.0: 0.13 0.00 0.05 0.00 0.00 0.01
0.2: 0.01 0.00 0.00 0.00 0.00 0.00
2.4: 0.01 0.00 0.00 0.00 0.00 0.00
2.6: 0.21 0.00 0.02 0.01 0.14 0.00
2.8: 0.43 0.00 0.07 0.03 0.22 0.00
3.0: 0.26 0.00 0.05 0.01 0.13 0.00
3.2: 0.32 0.00 0.04 0.00 0.21 0.00
3.4: 0.20 0.00 0.03 0.00 0.14 0.00
3.6: 0.29 0.00 0.04 0.00 0.20 0.00
3.8: 0.10 0.01 0.02 0.00 0.04 0.00
4.0: 0.11 0.01 0.03 0.00 0.02 0.00
4.2: 0.09 0.01 0.02 0.00 0.03 0.00
4.4: 0.23 0.01 0.02 0.00 0.15 0.00
4.6: 0.23 0.01 0.02 0.00 0.16 0.00
4.8: 0.05 0.00 0.00 0.00 0.02 0.01
5.0: 0.23 0.01 0.02 0.00 0.03 0.07
5.2: 0.21 0.01 0.02 0.00 0.02 0.07
5.4: 0.09 0.00 0.01 0.00 0.03 0.02
5.6: 0.17 0.01 0.02 0.00 0.08 0.02
5.8: 0.16 0.01 0.02 0.00 0.03 0.05
6.0: 0.24 0.01 0.03 0.01 0.05 0.06
6.2: 0.16 0.01 0.02 0.00 0.03 0.04
6.4: 0.21 0.01 0.02 0.00 0.02 0.06
6.6: 0.12 0.01 0.01 0.00 0.00 0.04
6.8: 0.10 0.01 0.01 0.00 0.00 0.03
7.0: 0.06 0.00 0.01 0.00 0.00 0.01
7.2: 0.20 0.01 0.03 0.01 0.01 0.03
7.4: 0.23 0.02 0.04 0.01 0.01 0.04
7.6: 0.21 0.01 0.04 0.01 0.00 0.03
7.8: 0.16 0.01 0.03 0.01 0.00 0.02
8.0: 0.18 0.01 0.03 0.01 0.00 0.02
8.2: 0.32 0.02 0.06 0.02 0.00 0.03
8.4: 0.30 0.02 0.06 0.02 0.00 0.03
8.6: 0.29 0.02 0.06 0.02 0.00 0.02
8.8: 0.35 0.02 0.08 0.03 0.00 0.01
9.0: 0.47 0.02 0.11 0.04 0.00 0.01
9.2: 0.53 0.02 0.13 0.05 0.00 0.01
9.4: 0.59 0.02 0.14 0.06 0.01 0.01
9.6: 0.61 0.02 0.15 0.06 0.01 0.01
9.8: 0.58 0.02 0.14 0.05 0.01 0.01
10.0: 0.52 0.01 0.13 0.05 0.01 0.01
10.2: 0.51 0.01 0.13 0.04 0.01 0.01
10.4: 0.39 0.01 0.09 0.03 0.01 0.01

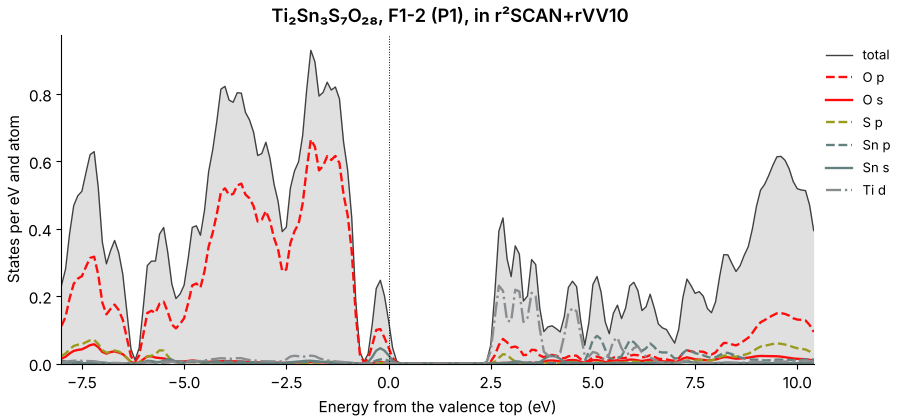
Density of states of F1-2, smeared by 0.1 eV. The gap on the k-mesh is 2.66 eV. The valence top has most weight on O p, and the conduction bottom on Ti d. No bands along a path were calculated for this cell of 40 atoms.

F1-SQS, a special quasirandom structure of polymorph F1, has 40 atoms in the cell that was calculated.
Its relaxation, from the learned potential's structure, with the volume in Å³/atom, the pressure in GPa, the largest force in eV/Å and the energy in meV/atom above the last step's:
12.597 +2.71 1.179 +65.99
12.851 +1.80 1.108 +66.58
12.681 +1.31 0.888 +56.91
12.730 +0.21 1.226 +46.50
12.815 -0.84 1.899 +36.09
12.922 -1.71 2.401 +27.64
13.034 -2.18 2.125 +20.11
13.163 -2.46 1.982 +14.63
13.270 -1.63 1.479 +11.62
13.328 -1.42 0.910 +7.48
13.315 -1.15 0.890 +4.66
13.286 -0.82 0.604 +3.31
13.242 +0.38 0.786 +4.00
13.272 -0.20 0.365 +2.05
13.255 +0.08 0.756 +3.03
13.287 -0.24 0.332 +1.50
13.230 +0.31 0.638 +1.83
13.260 -0.16 0.302 +1.26
13.251 -0.08 0.397 +1.21
13.245 +0.14 0.365 +1.01
13.265 -0.20 0.463 +0.98
13.265 -0.20 0.199 +0.85
13.240 -0.03 0.199 +0.78
13.250 -0.03 0.148 +0.65
13.252 -0.14 0.268 +0.64
13.249 -0.17 0.180 +0.56
13.229 -0.01 0.109 +0.54
13.228 -0.07 0.101 +0.48
13.226 -0.12 0.160 +0.45
13.226 -0.10 0.161 +0.44
12.963 +0.58 0.207 +1.03
13.198 -0.09 0.138 +0.23
13.191 -0.04 0.076 +0.14
13.190 +0.01 0.054 +0.08
13.202 -0.11 0.111 +0.04
13.206 -0.11 0.105 +0.02
13.193 -0.03 0.051 +0.01
13.190 +0.02 0.021 0.00
Relaxed:
P1; a 4.862, b 8.817, c 12.733, α 93.1, β 97.1, γ 102.2
Ti 0.162 0.161 0.549
Ti 0.743 0.037 0.971
Sn 0.517 0.467 0.736
Sn 0.367 0.603 0.149
Sn 0.081 0.630 0.389
S 0.689 0.898 0.385
S 0.314 0.288 0.945
S 0.066 0.668 0.650
S 0.672 0.111 0.713
S 0.886 0.677 0.950
S 0.491 0.369 0.377
S 0.269 0.001 0.141
O 0.595 0.248 0.958
O 0.199 0.664 0.551
O 0.823 0.046 0.455
O 0.383 0.860 0.400
O 0.991 0.810 0.678
O 0.092 0.145 0.908
O 0.709 0.591 0.019
O 0.369 0.226 0.431
O 0.435 0.069 0.619
O 0.591 0.012 0.796
O 0.806 0.406 0.412
O 0.816 0.830 0.931
O 0.294 0.638 0.733
O 0.814 0.772 0.433
O 0.297 0.393 0.857
O 0.812 0.532 0.633
O 0.246 0.361 0.040
O 0.736 0.917 0.278
O 0.412 0.342 0.265
O 0.926 0.089 0.671
O 0.187 0.692 0.987
O 0.393 0.502 0.424
O 0.837 0.589 0.841
O 0.709 0.277 0.748
O 0.242 0.344 0.614
O 0.016 0.602 0.239
O 0.986 0.046 0.094
O 0.439 0.987 0.045
Ti has 5 or 6 O at 1.71–2.25 Å, not counting any longer bonds; Sn has 4 or 6 O at 1.90–2.50 Å; S has 2 or 4 O at 1.41–1.57 Å.
By those neighbours, no two Ti share an anion; the Sn polyhedra share corners with one another and form isolated groups; no two S share an anion. All the bonds between cations and anions together form a three-dimensional network.

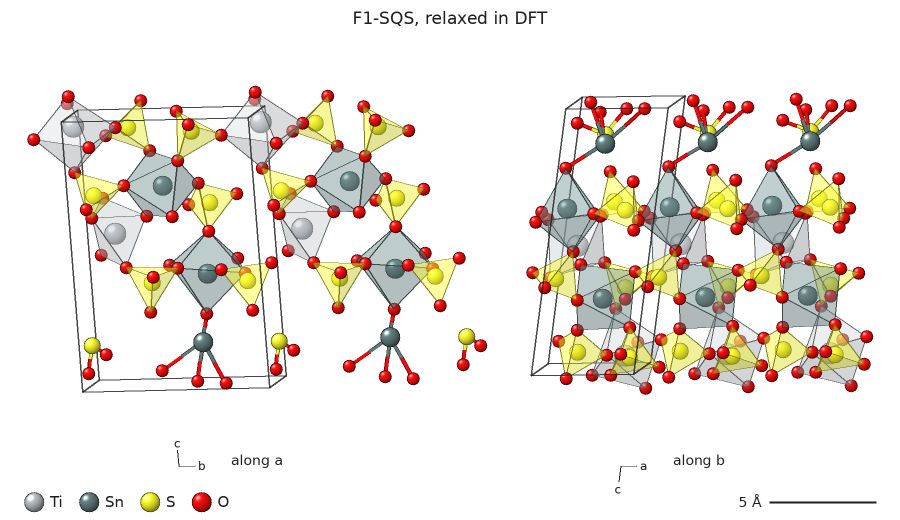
F1-SQS, relaxed in DFT, seen along a (left) and along b (right), with its conventional cell outlined. Polyhedra are drawn round Ti, Sn and S where four to nine neighbours enclose it.

Volume 13.19 Å³/atom. Energy +67.5 meV/atom above DFT's lowest, where the learned potential had +107.9 above its own lowest of these.
On the final k-mesh, 7×4×3, the largest force is 0.019 eV/Å.
The gap is 0.50 eV, and the smallest direct one 0.50 eV.
The valence top lies at k = (-0.429, 0.500, 0.333) in the calculated cell's axes, and is 36% Ti d, 33% O p and 25% S p. Its inverse masses along x, y and z are 0.09, 0.19 and 0.02 per electron mass.
The conduction bottom lies at k = (0.000, 0.000, 0.333) in the calculated cell's axes, and is 87% Ti d and 11% O p. Its inverse masses along x, y and z are 0.25, 0.02 and 0.01 per electron mass.
The relaxation and the bands in r²SCAN+rVV10 took 9732 s on 16 CPU cores (AMD EPYC), not counting earlier runs of it.
In our DFT code, on that code's own k-mesh, r²SCAN without rVV10 gives a gap of 0.49 eV and the hybrid with 32.0% exact exchange 2.67 eV. That share is 1/ε∞, with ε∞ = 3.13 from r²SCAN's linear response for F1-1. Adding the shift gives 2.68 eV.
The density of states per eV and atom, smeared by 0.1 eV, against the energy in eV from the valence top. An orbital's share counts only what lies in the atoms' spheres. Energies with no states are left out. Columns: total, O p, S p, Ti d, Sn p.
-8.0: 0.22 0.11 0.02 0.00 0.00
-7.8: 0.01 0.00 0.00 0.00 0.00
-7.6: 0.07 0.04 0.00 0.00 0.00
-7.4: 0.16 0.08 0.00 0.01 0.00
-7.2: 0.06 0.03 0.00 0.00 0.00
-7.0: 0.21 0.11 0.01 0.00 0.00
-6.8: 0.54 0.28 0.02 0.01 0.01
-6.6: 0.59 0.33 0.01 0.01 0.01
-6.4: 0.50 0.29 0.01 0.01 0.01
-6.2: 0.50 0.29 0.01 0.01 0.01
-6.0: 0.58 0.35 0.01 0.01 0.01
-5.8: 0.63 0.40 0.01 0.01 0.01
-5.6: 0.66 0.42 0.01 0.01 0.01
-5.4: 0.68 0.44 0.00 0.01 0.01
-5.2: 0.76 0.51 0.00 0.01 0.01
-5.0: 0.76 0.52 0.00 0.01 0.00
-4.8: 0.76 0.52 0.00 0.01 0.00
-4.6: 0.72 0.49 0.00 0.02 0.01
-4.4: 0.68 0.47 0.00 0.02 0.01
-4.2: 0.51 0.36 0.00 0.01 0.00
-4.0: 0.44 0.31 0.00 0.01 0.00
-3.8: 0.46 0.32 0.00 0.01 0.00
-3.6: 0.54 0.39 0.00 0.00 0.01
-3.4: 0.60 0.44 0.00 0.01 0.00
-3.2: 0.70 0.52 0.00 0.01 0.01
-3.0: 0.91 0.70 0.00 0.01 0.01
-2.8: 0.87 0.68 0.00 0.00 0.00
-2.6: 0.37 0.29 0.00 0.00 0.00
-2.4: 0.23 0.18 0.00 0.00 0.00
-2.2: 0.22 0.15 0.00 0.00 0.00
-2.0: 0.02 0.02 0.00 0.00 0.00
-1.4: 0.04 0.02 0.00 0.00 0.00
-1.2: 0.06 0.02 0.00 0.00 0.00
-1.0: 0.03 0.01 0.00 0.00 0.00
-0.8: 0.06 0.02 0.00 0.00 0.00
-0.6: 0.05 0.02 0.00 0.00 0.00
-0.2: 0.04 0.01 0.01 0.01 0.00
0.0: 0.19 0.04 0.03 0.04 0.00
0.2: 0.02 0.00 0.00 0.00 0.00
0.4: 0.06 0.01 0.00 0.04 0.00
0.6: 0.17 0.02 0.00 0.13 0.00
0.8: 0.04 0.00 0.00 0.03 0.00
1.0: 0.24 0.03 0.00 0.15 0.00
1.2: 0.23 0.03 0.00 0.15 0.00
1.4: 0.04 0.00 0.00 0.03 0.00
1.6: 0.31 0.03 0.00 0.22 0.00
1.8: 0.34 0.03 0.01 0.23 0.00
2.0: 0.23 0.03 0.01 0.13 0.00
2.2: 0.21 0.04 0.01 0.06 0.01
2.4: 0.16 0.04 0.00 0.02 0.01
2.6: 0.20 0.04 0.00 0.05 0.00
2.8: 0.07 0.01 0.00 0.04 0.00
3.0: 0.20 0.02 0.01 0.13 0.00
3.2: 0.17 0.03 0.00 0.08 0.00
3.4: 0.29 0.04 0.01 0.15 0.00
3.6: 0.05 0.00 0.00 0.02 0.00
3.8: 0.10 0.01 0.00 0.00 0.03
4.0: 0.24 0.03 0.00 0.01 0.08
4.2: 0.13 0.02 0.00 0.00 0.04
4.4: 0.04 0.01 0.00 0.00 0.01
5.0: 0.01 0.00 0.00 0.00 0.00
5.2: 0.17 0.02 0.01 0.00 0.02
5.4: 0.31 0.04 0.02 0.01 0.04
5.6: 0.23 0.03 0.01 0.00 0.04
5.8: 0.26 0.04 0.01 0.01 0.05
6.0: 0.30 0.06 0.02 0.01 0.05
6.2: 0.32 0.06 0.02 0.01 0.04
6.4: 0.28 0.05 0.02 0.01 0.04
6.6: 0.30 0.06 0.02 0.01 0.04
6.8: 0.24 0.05 0.02 0.00 0.02
7.0: 0.38 0.08 0.03 0.00 0.01
7.2: 0.48 0.11 0.05 0.01 0.02
7.4: 0.48 0.11 0.05 0.01 0.01
7.6: 0.54 0.13 0.05 0.01 0.02
7.8: 0.55 0.14 0.05 0.01 0.02
8.0: 0.56 0.14 0.05 0.01 0.02
8.2: 0.51 0.13 0.04 0.01 0.02
8.4: 0.46 0.12 0.04 0.01 0.02
8.6: 0.42 0.10 0.03 0.01 0.02
8.8: 0.39 0.09 0.03 0.01 0.02

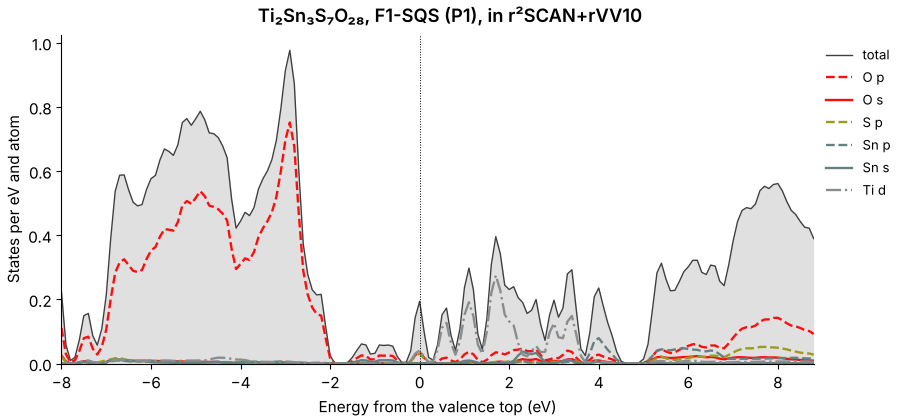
Density of states of F1-SQS, smeared by 0.1 eV. The gap on the k-mesh is 0.50 eV. The valence top has most weight on Ti d, and the conduction bottom on Ti d. No bands along a path were calculated for this cell of 40 atoms.

F2-1, one ordering of polymorph F2, has 40 atoms in the cell that was calculated.
Its relaxation, from the learned potential's structure, with the volume in Å³/atom, the pressure in GPa, the largest force in eV/Å and the energy in meV/atom above the last step's:
13.693 +1.53 0.457 +1.56
13.421 +2.10 0.465 +1.88
13.732 -0.23 1.401 +1.03
13.618 -0.82 0.711 +1.45
13.687 -0.20 0.782 +0.52
13.679 -0.17 0.426 +0.13
13.677 +0.05 0.076 +0.03
13.665 +0.03 0.093 +0.01
13.658 -0.08 0.041 -0.01
13.641 -0.01 0.024 0.00
Relaxed:
P1; a 4.915, b 9.363, c 11.989, α 93.9, β 97.0, γ 92.4
Ti 0.075 0.439 0.725
Ti 0.650 0.636 0.380
Sn 0.895 0.573 0.123
Sn 0.781 0.176 0.496
Sn 0.784 0.947 0.848
S 0.127 0.836 0.317
S 0.902 0.295 0.953
S 0.584 0.647 0.658
S 0.311 0.121 0.704
S 0.364 0.657 0.958
S 0.143 0.419 0.356
S 0.462 0.088 0.152
O 0.179 0.274 0.997
O 0.685 0.668 0.549
O 0.211 0.984 0.321
O 0.875 0.815 0.373
O 0.487 0.780 0.704
O 0.724 0.162 0.936
O 0.239 0.579 0.047
O 0.073 0.274 0.383
O 0.163 0.096 0.589
O 0.185 0.035 0.784
O 0.433 0.453 0.401
O 0.252 0.794 0.941
O 0.826 0.604 0.735
O 0.337 0.752 0.381
O 0.880 0.365 0.844
O 0.361 0.533 0.640
O 0.755 0.390 0.032
O 0.081 0.769 0.199
O 0.104 0.434 0.233
O 0.598 0.080 0.700
O 0.666 0.681 0.003
O 0.977 0.523 0.413
O 0.343 0.558 0.858
O 0.320 0.275 0.742
O 0.883 0.357 0.608
O 0.633 0.593 0.236
O 0.554 0.212 0.227
O 0.655 0.977 0.144
Ti has 6 O at 1.71–2.15 Å; Sn has 3 to 6 O at 1.97–2.53 Å; S has 2 or 4 O at 1.42–1.52 Å.
By those neighbours, no two Ti share an anion; no two Sn share an anion; no two S share an anion. All the bonds between cations and anions together form isolated groups and a three-dimensional network.

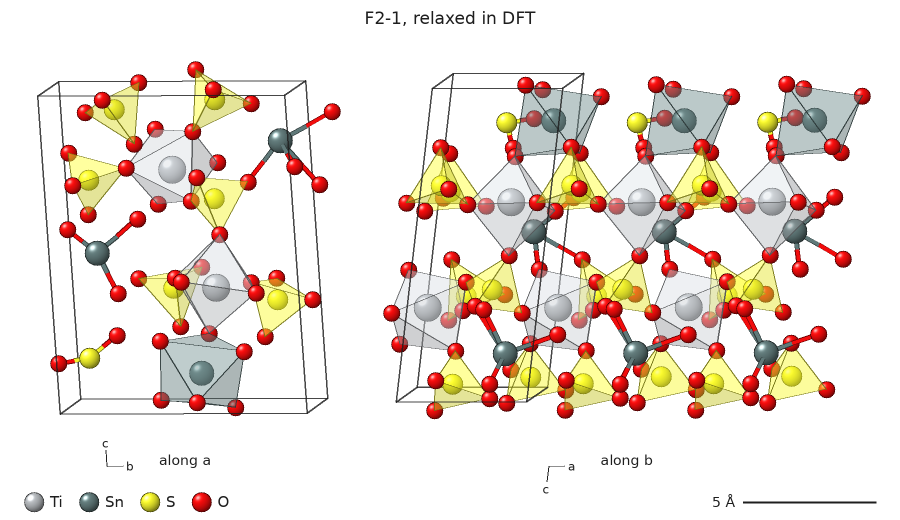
F2-1, relaxed in DFT, seen along a (left) and along b (right), with its conventional cell outlined. Polyhedra are drawn round Ti, Sn and S where four to nine neighbours enclose it.

Volume 13.64 Å³/atom. Energy +0.7 meV/atom above DFT's lowest, where the learned potential had +1.7 above its own lowest of these.
On the final k-mesh, 5×3×2, the largest force is 0.022 eV/Å.
The gap is 2.67 eV, and direct to within 0.005 eV.
The valence top lies at k = (0.000, 0.333, 0.500) in the calculated cell's axes, and is 65% O p, 22% Sn s and 6% Sn p. Its inverse masses along x, y and z are 0.15, 0.08 and 0.21 per electron mass.
The conduction bottom lies at k = (0.000, 0.000, 0.000) in the calculated cell's axes, and is 90% Ti d and 6% O p. Its inverse masses along x, y and z are 0.49, 0.01 and 0.01 per electron mass.
The relaxation and the bands in r²SCAN+rVV10 took 4812 s on 16 CPU cores (Intel(R) Xeon(R) Processor).
In our DFT code, on that code's own k-mesh, r²SCAN without rVV10 gives a gap of 2.65 eV and the hybrid with 32.0% exact exchange 5.19 eV. That share is 1/ε∞, with ε∞ = 3.13 from r²SCAN's linear response for F1-1, since this one's own ε∞ wasn't calculated. Adding the shift gives 5.21 eV.
The density of states per eV and atom, smeared by 0.1 eV, against the energy in eV from the valence top. An orbital's share counts only what lies in the atoms' spheres. Energies with no states are left out. Columns: total, O p, S p, Ti d, Sn p.
-8.0: 0.36 0.18 0.04 0.00 0.01
-7.8: 0.47 0.23 0.05 0.01 0.01
-7.6: 0.37 0.19 0.04 0.01 0.01
-7.4: 0.45 0.23 0.05 0.01 0.00
-7.2: 0.55 0.28 0.06 0.01 0.00
-7.0: 0.47 0.24 0.05 0.01 0.00
-6.8: 0.37 0.18 0.04 0.00 0.00
-6.6: 0.32 0.16 0.03 0.00 0.00
-6.4: 0.38 0.19 0.04 0.00 0.00
-6.2: 0.12 0.06 0.01 0.00 0.00
-6.0: 0.14 0.07 0.01 0.00 0.00
-5.8: 0.08 0.04 0.01 0.00 0.00
-5.6: 0.07 0.03 0.00 0.00 0.00
-5.4: 0.24 0.12 0.01 0.01 0.00
-5.2: 0.28 0.14 0.01 0.01 0.00
-5.0: 0.46 0.23 0.04 0.00 0.00
-4.8: 0.47 0.23 0.03 0.01 0.01
-4.6: 0.36 0.20 0.01 0.01 0.01
-4.4: 0.46 0.27 0.01 0.01 0.01
-4.2: 0.53 0.32 0.01 0.01 0.01
-4.0: 0.60 0.37 0.00 0.01 0.01
-3.8: 0.68 0.43 0.00 0.01 0.01
-3.6: 0.82 0.53 0.00 0.01 0.01
-3.4: 0.75 0.49 0.00 0.01 0.01
-3.2: 0.81 0.55 0.00 0.01 0.01
-3.0: 0.71 0.48 0.00 0.01 0.00
-2.8: 0.63 0.44 0.00 0.01 0.00
-2.6: 0.53 0.37 0.00 0.01 0.00
-2.4: 0.32 0.23 0.00 0.01 0.00
-2.2: 0.42 0.29 0.00 0.02 0.00
-2.0: 0.58 0.40 0.00 0.02 0.00
-1.8: 0.81 0.57 0.00 0.03 0.01
-1.6: 0.73 0.52 0.00 0.02 0.00
-1.4: 0.88 0.66 0.00 0.01 0.00
-1.2: 0.85 0.64 0.00 0.01 0.00
-1.0: 0.69 0.53 0.00 0.00 0.00
-0.8: 0.58 0.44 0.00 0.00 0.00
-0.6: 0.49 0.33 0.00 0.00 0.01
-0.4: 0.30 0.18 0.00 0.00 0.01
-0.2: 0.24 0.13 0.01 0.00 0.00
0.0: 0.19 0.09 0.00 0.00 0.01
0.2: 0.01 0.01 0.00 0.00 0.00
2.6: 0.06 0.00 0.00 0.05 0.00
2.8: 0.17 0.02 0.00 0.13 0.00
3.0: 0.24 0.03 0.00 0.17 0.00
3.2: 0.30 0.03 0.00 0.21 0.00
3.4: 0.24 0.03 0.01 0.16 0.00
3.6: 0.39 0.08 0.03 0.16 0.01
3.8: 0.26 0.04 0.01 0.14 0.00
4.0: 0.08 0.01 0.00 0.05 0.00
4.2: 0.07 0.02 0.00 0.01 0.00
4.4: 0.14 0.03 0.00 0.03 0.00
4.6: 0.06 0.01 0.00 0.02 0.00
4.8: 0.27 0.02 0.00 0.15 0.02
5.0: 0.31 0.03 0.00 0.14 0.04
5.2: 0.16 0.01 0.00 0.05 0.04
5.4: 0.16 0.01 0.00 0.02 0.05
5.6: 0.22 0.02 0.00 0.02 0.07
5.8: 0.17 0.02 0.00 0.04 0.05
6.0: 0.23 0.03 0.00 0.07 0.04
6.2: 0.36 0.05 0.01 0.10 0.08
6.4: 0.11 0.01 0.00 0.02 0.03
6.6: 0.12 0.02 0.00 0.00 0.04
6.8: 0.10 0.01 0.00 0.00 0.04
7.0: 0.01 0.00 0.00 0.00 0.00
7.2: 0.08 0.01 0.00 0.01 0.02
7.4: 0.15 0.03 0.00 0.01 0.03
7.6: 0.02 0.00 0.00 0.00 0.00
7.8: 0.07 0.01 0.00 0.00 0.01
8.0: 0.23 0.04 0.01 0.00 0.03
8.2: 0.30 0.05 0.02 0.00 0.03
8.4: 0.26 0.04 0.02 0.00 0.03
8.6: 0.27 0.05 0.02 0.00 0.02
8.8: 0.35 0.07 0.03 0.00 0.02
9.0: 0.43 0.10 0.04 0.00 0.02
9.2: 0.46 0.11 0.05 0.00 0.01
9.4: 0.56 0.13 0.05 0.01 0.01
9.6: 0.59 0.14 0.05 0.01 0.01
9.8: 0.55 0.14 0.05 0.01 0.01
10.0: 0.59 0.15 0.06 0.01 0.01
10.2: 0.59 0.15 0.06 0.01 0.01
10.4: 0.52 0.13 0.05 0.01 0.01
10.6: 0.41 0.10 0.03 0.01 0.01

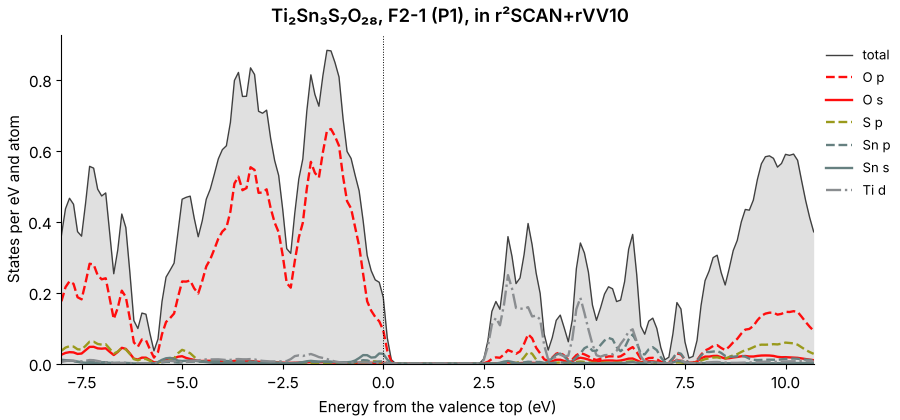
Density of states of F2-1, smeared by 0.1 eV. The gap on the k-mesh is 2.67 eV. The valence top has most weight on O p, and the conduction bottom on Ti d. No bands along a path were calculated for this cell of 40 atoms.

F3-1, one ordering of polymorph F3, has 40 atoms in the cell that was calculated.
Its relaxation, from the learned potential's structure, with the volume in Å³/atom, the pressure in GPa, the largest force in eV/Å and the energy in meV/atom above the last step's:
14.401 +1.45 0.434 +2.03
14.115 +1.83 0.438 +2.01
14.291 -0.28 1.049 +1.04
14.380 -1.30 0.429 +1.16
14.278 -0.02 0.224 +0.34
14.212 +0.31 0.099 +0.34
14.254 -0.02 0.071 +0.16
14.270 -0.14 0.119 +0.17
14.263 -0.10 0.076 +0.12
14.230 -0.09 0.213 +0.12
14.248 -0.15 0.075 +0.08
14.185 -0.04 0.355 +0.11
14.201 +0.07 0.122 +0.09
14.216 -0.04 0.206 +0.06
14.247 -0.04 0.089 +0.05
14.247 -0.06 0.090 +0.01
13.964 +0.38 0.094 +0.43
14.235 -0.02 0.029 0.00
Relaxed:
P1; a 4.930, b 10.103, c 12.298, α 104.1, β 98.9, γ 101.3
Ti 0.912 0.476 0.736
Ti 0.131 0.610 0.412
Sn 0.322 0.566 0.146
Sn 0.908 0.200 0.474
Sn 0.480 0.041 0.882
S 0.688 0.803 0.384
S 0.127 0.300 0.920
S 0.454 0.673 0.694
S 0.507 0.170 0.652
S 0.814 0.662 0.007
S 0.522 0.395 0.334
S 0.019 0.039 0.146
O 0.393 0.259 0.946
O 0.263 0.659 0.584
O 0.856 0.944 0.410
O 0.426 0.793 0.428
O 0.625 0.814 0.745
O 0.893 0.172 0.874
O 0.623 0.558 0.051
O 0.400 0.250 0.321
O 0.322 0.174 0.547
O 0.356 0.076 0.709
O 0.828 0.435 0.390
O 0.722 0.790 0.018
O 0.634 0.571 0.669
O 0.851 0.716 0.436
O 0.145 0.386 0.840
O 0.265 0.633 0.771
O 0.068 0.386 0.029
O 0.620 0.742 0.256
O 0.498 0.428 0.222
O 0.753 0.122 0.617
O 0.109 0.694 0.081
O 0.392 0.488 0.413
O 0.820 0.587 0.892
O 0.597 0.315 0.733
O 0.985 0.391 0.613
O 0.087 0.577 0.264
O 0.247 0.018 0.088
O 0.829 0.114 0.099
Ti has 6 O at 1.68–2.13 Å; Sn has 3 to 6 O at 1.98–2.46 Å; S has 2 or 4 O at 1.43–1.52 Å.
By those neighbours, no two Ti share an anion; no two Sn share an anion; no two S share an anion. All the bonds between cations and anions together form isolated groups and a three-dimensional network.

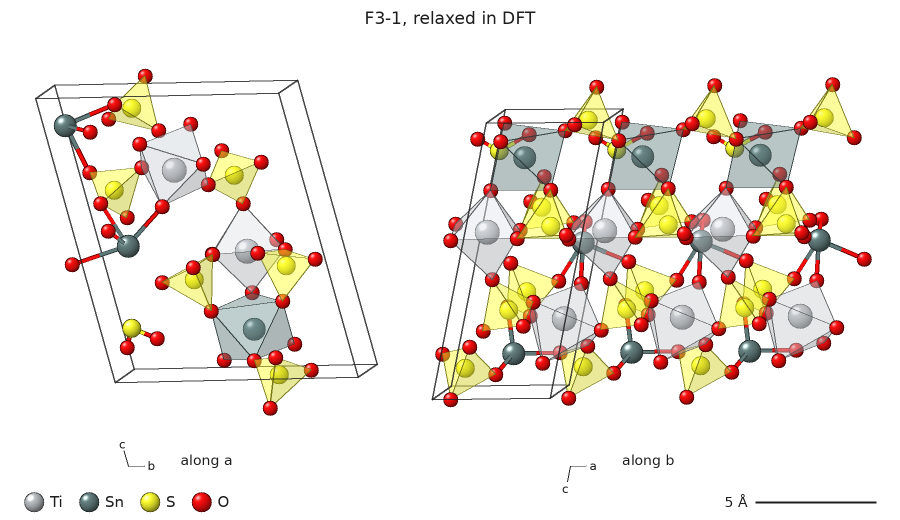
F3-1, relaxed in DFT, seen along a (left) and along b (right), with its conventional cell outlined. Polyhedra are drawn round Ti, Sn and S where four to nine neighbours enclose it.

Volume 14.24 Å³/atom. Energy +3.1 meV/atom above DFT's lowest, where the learned potential had +2.0 above its own lowest of these.
On the final k-mesh, 5×3×2, the largest force is 0.030 eV/Å.
The gap is 2.37 eV, and direct to within rounding.
The valence top lies at k = (0.000, 0.333, 0.500) in the calculated cell's axes, and is 48% O p, 30% Sn s, 10% Sn p, 5% Ti d and 4% O s. Its inverse masses along x, y and z are 0.02, 0.26 and 0.14 per electron mass.
The conduction bottom lies at k = (0.000, 0.333, 0.000) in the calculated cell's axes, and is 90% Ti d and 7% O p. Its inverse masses along x, y and z are 0.38, 0.06 and 0.00 per electron mass.
The relaxation and the bands in r²SCAN+rVV10 took 9781 s on 16 CPU cores (AMD EPYC).
In our DFT code, on that code's own k-mesh, r²SCAN without rVV10 gives a gap of 2.34 eV and the hybrid with 32.0% exact exchange 4.76 eV. That share is 1/ε∞, with ε∞ = 3.13 from r²SCAN's linear response for F1-1, since this one's own ε∞ wasn't calculated. Adding the shift gives 4.79 eV.
The density of states per eV and atom, smeared by 0.1 eV, against the energy in eV from the valence top. An orbital's share counts only what lies in the atoms' spheres. Energies with no states are left out. Columns: total, O s, O p, S p, Ti d, Sn p.
-8.0: 0.40 0.03 0.20 0.04 0.01 0.00
-7.8: 0.32 0.03 0.16 0.04 0.00 0.00
-7.6: 0.49 0.04 0.25 0.06 0.01 0.00
-7.4: 0.58 0.05 0.29 0.06 0.01 0.00
-7.2: 0.54 0.05 0.27 0.06 0.00 0.00
-7.0: 0.46 0.04 0.23 0.05 0.00 0.00
-6.8: 0.31 0.03 0.15 0.03 0.00 0.00
-6.6: 0.08 0.01 0.04 0.01 0.00 0.00
-6.4: 0.21 0.02 0.10 0.02 0.00 0.00
-6.2: 0.11 0.01 0.06 0.01 0.00 0.00
-6.0: 0.11 0.01 0.06 0.01 0.00 0.00
-5.8: 0.28 0.01 0.14 0.02 0.00 0.00
-5.6: 0.38 0.02 0.18 0.03 0.00 0.00
-5.4: 0.27 0.01 0.12 0.02 0.00 0.00
-5.2: 0.16 0.01 0.08 0.00 0.00 0.00
-5.0: 0.37 0.01 0.21 0.00 0.01 0.01
-4.8: 0.53 0.01 0.31 0.01 0.01 0.01
-4.6: 0.46 0.01 0.28 0.00 0.01 0.01
-4.4: 0.54 0.01 0.33 0.00 0.01 0.01
-4.2: 0.65 0.01 0.41 0.00 0.01 0.01
-4.0: 0.81 0.01 0.51 0.00 0.01 0.01
-3.8: 0.76 0.01 0.49 0.00 0.01 0.00
-3.6: 0.80 0.01 0.54 0.00 0.01 0.00
-3.4: 0.74 0.00 0.50 0.00 0.01 0.00
-3.2: 0.68 0.00 0.47 0.00 0.01 0.00
-3.0: 0.60 0.00 0.42 0.00 0.01 0.00
-2.8: 0.58 0.00 0.41 0.00 0.01 0.00
-2.6: 0.29 0.00 0.20 0.00 0.01 0.00
-2.4: 0.55 0.00 0.37 0.00 0.03 0.00
-2.2: 0.56 0.00 0.39 0.00 0.02 0.00
-2.0: 0.81 0.00 0.58 0.00 0.02 0.01
-1.8: 0.89 0.00 0.65 0.00 0.02 0.01
-1.6: 0.92 0.00 0.69 0.00 0.01 0.00
-1.4: 0.89 0.00 0.66 0.00 0.01 0.00
-1.2: 0.70 0.00 0.52 0.00 0.01 0.00
-1.0: 0.45 0.00 0.35 0.00 0.00 0.00
-0.8: 0.09 0.00 0.07 0.00 0.00 0.00
-0.6: 0.11 0.00 0.06 0.00 0.00 0.00
-0.4: 0.13 0.00 0.06 0.00 0.00 0.00
-0.2: 0.07 0.00 0.02 0.00 0.00 0.00
0.0: 0.17 0.00 0.05 0.00 0.01 0.01
0.2: 0.01 0.00 0.00 0.00 0.00 0.00
2.2: 0.01 0.00 0.00 0.00 0.01 0.00
2.4: 0.16 0.00 0.01 0.00 0.12 0.00
2.6: 0.09 0.00 0.01 0.00 0.06 0.00
2.8: 0.29 0.00 0.05 0.02 0.13 0.00
3.0: 0.59 0.00 0.09 0.03 0.33 0.00
3.2: 0.11 0.00 0.02 0.00 0.07 0.00
3.4: 0.03 0.00 0.00 0.00 0.02 0.00
3.6: 0.23 0.00 0.03 0.00 0.15 0.01
3.8: 0.27 0.01 0.04 0.00 0.15 0.00
4.0: 0.19 0.01 0.04 0.00 0.06 0.00
4.2: 0.05 0.00 0.01 0.00 0.02 0.00
4.4: 0.14 0.01 0.02 0.00 0.10 0.00
4.6: 0.31 0.01 0.03 0.01 0.20 0.01
4.8: 0.13 0.01 0.01 0.00 0.04 0.02
5.0: 0.10 0.00 0.01 0.00 0.01 0.03
5.2: 0.13 0.01 0.01 0.00 0.02 0.04
5.4: 0.20 0.01 0.02 0.00 0.04 0.05
5.6: 0.18 0.01 0.02 0.00 0.07 0.03
5.8: 0.32 0.02 0.04 0.01 0.07 0.08
6.0: 0.26 0.01 0.03 0.00 0.06 0.06
6.2: 0.16 0.01 0.02 0.00 0.01 0.05
6.4: 0.06 0.00 0.01 0.00 0.00 0.02
6.6: 0.13 0.01 0.01 0.00 0.00 0.04
6.8: 0.16 0.01 0.02 0.00 0.01 0.04
7.0: 0.14 0.01 0.02 0.00 0.01 0.01
7.2: 0.08 0.00 0.01 0.00 0.01 0.01
7.4: 0.16 0.01 0.02 0.01 0.00 0.02
7.6: 0.32 0.02 0.05 0.02 0.00 0.05
7.8: 0.17 0.01 0.03 0.01 0.00 0.02
8.0: 0.23 0.02 0.04 0.01 0.00 0.03
8.2: 0.26 0.01 0.04 0.02 0.00 0.03
8.4: 0.30 0.02 0.06 0.02 0.00 0.03
8.6: 0.27 0.02 0.06 0.02 0.00 0.02
8.8: 0.42 0.02 0.09 0.04 0.00 0.01
9.0: 0.51 0.02 0.11 0.05 0.00 0.01
9.2: 0.57 0.02 0.13 0.06 0.01 0.01
9.4: 0.62 0.02 0.15 0.06 0.01 0.01
9.6: 0.64 0.02 0.16 0.06 0.01 0.01
9.8: 0.56 0.02 0.14 0.05 0.01 0.01
10.0: 0.55 0.01 0.13 0.05 0.01 0.01
10.2: 0.50 0.01 0.12 0.04 0.01 0.01

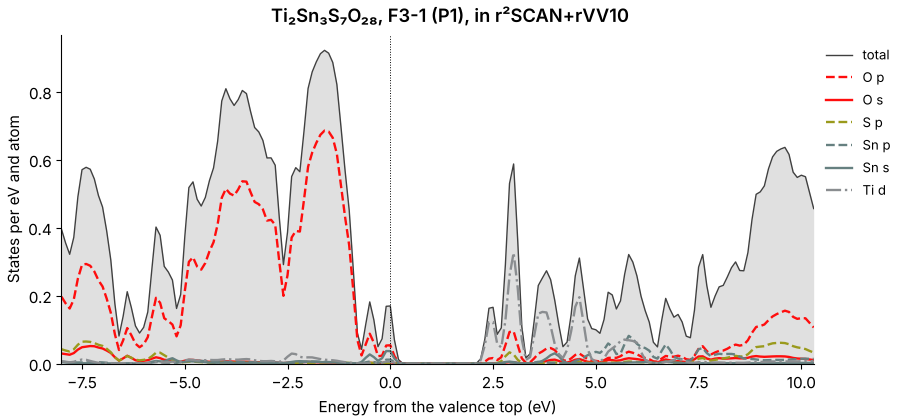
Density of states of F3-1, smeared by 0.1 eV. The gap on the k-mesh is 2.37 eV. The valence top has most weight on O p, and the conduction bottom on Ti d. No bands along a path were calculated for this cell of 40 atoms.

S15, an ordered state, has 40 atoms in the cell that was calculated.
Its relaxation, from the learned potential's structure, with the volume in Å³/atom, the pressure in GPa, the largest force in eV/Å and the energy in meV/atom above the last step's:
13.677 +1.50 0.399 +1.49
13.405 +2.08 0.418 +1.78
13.627 -0.28 0.306 +0.32
13.654 -0.53 0.780 +1.18
13.618 +0.07 0.497 +0.67
13.641 +0.19 0.311 +0.11
13.628 0.00 0.043 +0.03
13.621 -0.09 0.107 +0.02
13.622 -0.08 0.011 0.00
Relaxed:
P1; a 4.928, b 9.489, c 11.883, α 81.8, β 83.6, γ 84.6
Ti 0.977 0.547 0.726
Ti 0.207 0.428 0.130
Sn 0.233 0.810 0.486
Sn 0.129 0.044 0.820
Sn 0.457 0.355 0.396
S 0.030 0.159 0.331
S 0.082 0.702 0.951
S 0.524 0.335 0.674
S 0.678 0.861 0.690
S 0.743 0.335 0.973
S 0.908 0.575 0.357
S 0.589 0.910 0.141
O 0.799 0.718 0.993
O 0.410 0.307 0.568
O 0.981 0.014 0.329
O 0.290 0.165 0.386
O 0.648 0.204 0.729
O 0.214 0.838 0.927
O 0.880 0.411 0.049
O 0.949 0.719 0.374
O 0.843 0.895 0.579
O 0.783 0.923 0.781
O 0.621 0.546 0.405
O 0.858 0.190 0.970
O 0.278 0.385 0.747
O 0.814 0.231 0.409
O 0.129 0.632 0.844
O 0.721 0.447 0.641
O 0.251 0.610 0.036
O 0.044 0.245 0.218
O 0.945 0.551 0.237
O 0.391 0.915 0.677
O 0.445 0.333 0.019
O 0.087 0.470 0.426
O 0.751 0.422 0.861
O 0.679 0.704 0.723
O 0.153 0.627 0.607
O 0.448 0.410 0.230
O 0.475 0.803 0.227
O 0.398 0.005 0.078
Ti has 6 O at 1.70–2.12 Å; Sn has 3 to 6 O at 1.98–2.59 Å; S has 2 or 4 O at 1.43–1.51 Å.
By those neighbours, no two Ti share an anion; no two Sn share an anion; no two S share an anion. All the bonds between cations and anions together form isolated groups and a three-dimensional network.

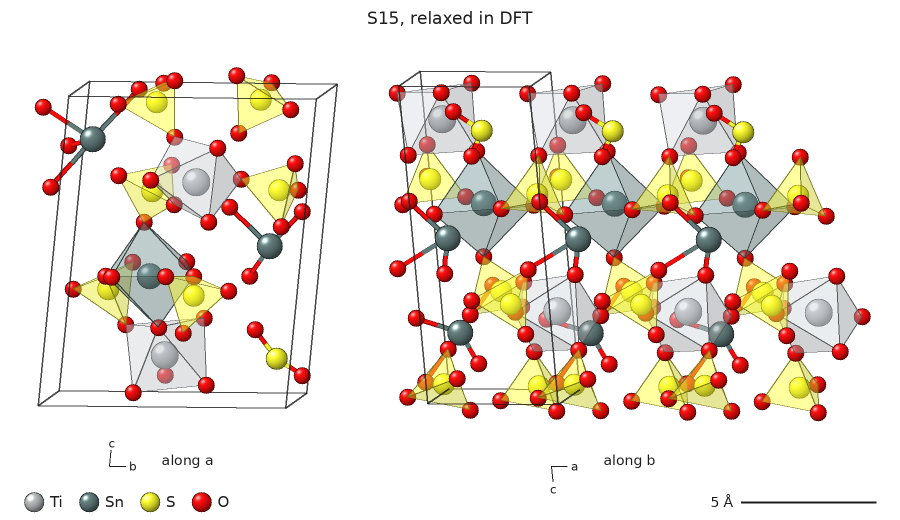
S15, relaxed in DFT, seen along a (left) and along b (right), with its conventional cell outlined. Polyhedra are drawn round Ti, Sn and S where four to nine neighbours enclose it.

Volume 13.62 Å³/atom. Energy +4.0 meV/atom above DFT's lowest, where the learned potential had +5.4 above its own lowest of these.
On the final k-mesh, 5×3×2, the largest force is 0.013 eV/Å.
The gap is 2.84 eV, and the smallest direct one 2.85 eV.
The valence top lies at k = (0.000, 0.333, 0.500) in the calculated cell's axes, and is 60% O p, 26% Sn s and 8% Sn p. Its inverse masses along x, y and z are 0.08, 0.05 and 0.36 per electron mass.
The conduction bottom lies at k = (0.000, 0.000, 0.000) in the calculated cell's axes, and is 88% Ti d and 9% O p. Its inverse masses along x, y and z are 0.04, 0.01 and 0.09 per electron mass.
The relaxation and the bands in r²SCAN+rVV10 took 3635 s on 16 CPU cores (Intel(R) Xeon(R) Processor).
In our DFT code, on that code's own k-mesh, r²SCAN without rVV10 gives a gap of 2.83 eV and the hybrid with 32.0% exact exchange 5.30 eV. That share is 1/ε∞, with ε∞ = 3.13 from r²SCAN's linear response for F1-1, since this one's own ε∞ wasn't calculated. Adding the shift gives 5.30 eV.
The density of states per eV and atom, smeared by 0.1 eV, against the energy in eV from the valence top. An orbital's share counts only what lies in the atoms' spheres. Energies with no states are left out. Columns: total, O p, S p, Ti d, Sn p.
-8.0: 0.32 0.16 0.03 0.00 0.01
-7.8: 0.30 0.15 0.03 0.00 0.00
-7.6: 0.35 0.18 0.04 0.01 0.00
-7.4: 0.58 0.29 0.07 0.01 0.00
-7.2: 0.49 0.25 0.06 0.01 0.00
-7.0: 0.55 0.28 0.06 0.01 0.00
-6.8: 0.31 0.16 0.04 0.00 0.00
-6.6: 0.29 0.14 0.03 0.00 0.00
-6.4: 0.35 0.17 0.04 0.00 0.00
-6.2: 0.22 0.11 0.02 0.00 0.00
-6.0: 0.13 0.06 0.01 0.00 0.00
-5.8: 0.10 0.05 0.00 0.00 0.00
-5.6: 0.16 0.08 0.01 0.00 0.00
-5.4: 0.14 0.07 0.01 0.00 0.00
-5.2: 0.25 0.13 0.02 0.00 0.00
-5.0: 0.58 0.29 0.05 0.00 0.01
-4.8: 0.45 0.23 0.02 0.01 0.01
-4.6: 0.38 0.21 0.01 0.01 0.01
-4.4: 0.34 0.20 0.00 0.01 0.00
-4.2: 0.57 0.35 0.00 0.01 0.01
-4.0: 0.68 0.42 0.00 0.01 0.01
-3.8: 0.76 0.48 0.00 0.01 0.01
-3.6: 0.75 0.48 0.00 0.01 0.01
-3.4: 0.86 0.57 0.00 0.02 0.01
-3.2: 0.79 0.53 0.00 0.01 0.00
-3.0: 0.58 0.40 0.00 0.01 0.00
-2.8: 0.59 0.40 0.00 0.01 0.00
-2.6: 0.48 0.33 0.00 0.01 0.00
-2.4: 0.34 0.24 0.00 0.01 0.00
-2.2: 0.48 0.33 0.00 0.02 0.00
-2.0: 0.62 0.43 0.00 0.02 0.00
-1.8: 0.84 0.59 0.00 0.03 0.01
-1.6: 0.79 0.57 0.00 0.02 0.00
-1.4: 0.74 0.55 0.00 0.01 0.00
-1.2: 0.84 0.64 0.00 0.01 0.00
-1.0: 0.76 0.57 0.00 0.01 0.00
-0.8: 0.53 0.40 0.00 0.00 0.00
-0.6: 0.34 0.24 0.00 0.00 0.00
-0.4: 0.34 0.20 0.01 0.00 0.01
-0.2: 0.24 0.12 0.00 0.00 0.01
0.0: 0.19 0.09 0.00 0.00 0.01
0.2: 0.01 0.01 0.00 0.00 0.00
2.6: 0.01 0.00 0.00 0.01 0.00
2.8: 0.18 0.02 0.00 0.14 0.00
3.0: 0.22 0.02 0.00 0.16 0.00
3.2: 0.24 0.03 0.00 0.16 0.00
3.4: 0.41 0.08 0.02 0.20 0.00
3.6: 0.32 0.07 0.02 0.14 0.00
3.8: 0.23 0.03 0.00 0.15 0.00
4.0: 0.14 0.02 0.00 0.09 0.00
4.2: 0.10 0.02 0.00 0.02 0.00
4.4: 0.12 0.02 0.00 0.03 0.00
4.6: 0.23 0.02 0.00 0.12 0.01
4.8: 0.24 0.02 0.00 0.15 0.01
5.0: 0.07 0.01 0.00 0.04 0.00
5.2: 0.18 0.01 0.00 0.03 0.05
5.4: 0.25 0.02 0.00 0.04 0.08
5.6: 0.25 0.02 0.00 0.04 0.07
5.8: 0.24 0.03 0.00 0.06 0.06
6.0: 0.15 0.02 0.00 0.03 0.04
6.2: 0.24 0.03 0.00 0.05 0.06
6.4: 0.16 0.02 0.00 0.03 0.04
6.6: 0.02 0.00 0.00 0.00 0.01
6.8: 0.13 0.02 0.00 0.00 0.04
7.0: 0.13 0.02 0.00 0.00 0.04
7.2: 0.15 0.02 0.00 0.01 0.02
7.4: 0.09 0.01 0.00 0.01 0.01
7.6: 0.09 0.01 0.00 0.00 0.02
7.8: 0.20 0.03 0.01 0.00 0.03
8.0: 0.22 0.04 0.01 0.00 0.03
8.2: 0.18 0.03 0.01 0.00 0.02
8.4: 0.25 0.05 0.02 0.00 0.02
8.6: 0.32 0.06 0.02 0.00 0.02
8.8: 0.41 0.08 0.03 0.00 0.02
9.0: 0.46 0.10 0.04 0.00 0.01
9.2: 0.48 0.12 0.04 0.01 0.01
9.4: 0.52 0.12 0.05 0.00 0.01
9.6: 0.56 0.13 0.06 0.00 0.01
9.8: 0.53 0.13 0.05 0.01 0.01
10.0: 0.51 0.13 0.05 0.01 0.01
10.2: 0.52 0.13 0.05 0.01 0.01
10.4: 0.49 0.12 0.04 0.01 0.01
10.6: 0.39 0.10 0.03 0.01 0.01
10.8: 0.32 0.07 0.02 0.01 0.01

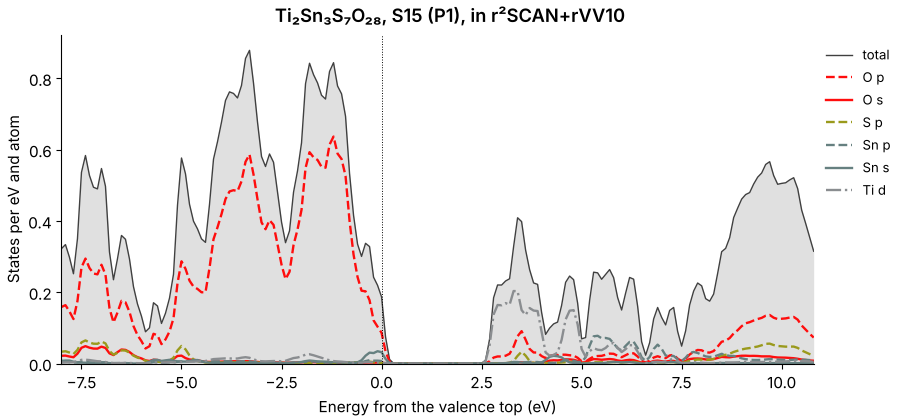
Density of states of S15, smeared by 0.1 eV. The gap on the k-mesh is 2.84 eV. The valence top has most weight on O p, and the conduction bottom on Ti d. No bands along a path were calculated for this cell of 40 atoms.

S17, an ordered state, has 40 atoms in the cell that was calculated.
Its relaxation, from the learned potential's structure, with the volume in Å³/atom, the pressure in GPa, the largest force in eV/Å and the energy in meV/atom above the last step's:
14.053 +1.47 0.370 +2.36
13.774 +2.01 0.381 +2.70
14.034 -0.31 0.252 +0.99
13.979 -0.41 0.319 +0.97
14.018 0.00 0.155 +0.64
14.052 +0.01 0.536 +0.55
14.036 -0.10 0.185 +0.35
14.039 -0.28 0.415 +0.27
14.052 +0.01 0.446 +0.30
14.063 +0.03 0.313 +0.20
14.086 +0.03 0.194 +0.08
14.087 -0.14 0.088 +0.07
14.071 -0.11 0.168 +0.02
14.073 -0.02 0.164 +0.03
14.064 -0.03 0.040 +0.01
14.065 -0.04 0.057 +0.01
14.066 -0.06 0.022 0.00
Relaxed:
P1; a 4.908, b 9.913, c 11.946, α 79.3, β 82.8, γ 82.1
Ti 0.953 0.554 0.732
Ti 0.217 0.433 0.139
Sn 0.223 0.807 0.491
Sn 0.008 0.053 0.828
Sn 0.464 0.364 0.407
S 0.054 0.174 0.347
S 0.071 0.698 0.950
S 0.512 0.345 0.688
S 0.634 0.859 0.676
S 0.762 0.348 0.983
S 0.901 0.578 0.360
S 0.604 0.914 0.075
O 0.782 0.709 0.995
O 0.417 0.315 0.581
O 0.020 0.034 0.344
O 0.312 0.180 0.401
O 0.640 0.218 0.749
O 0.181 0.832 0.922
O 0.893 0.420 0.056
O 0.936 0.717 0.369
O 0.806 0.881 0.564
O 0.722 0.933 0.757
O 0.612 0.550 0.408
O 0.912 0.215 0.974
O 0.256 0.392 0.757
O 0.829 0.240 0.423
O 0.116 0.630 0.847
O 0.704 0.452 0.653
O 0.249 0.608 0.037
O 0.063 0.259 0.231
O 0.941 0.552 0.241
O 0.343 0.902 0.656
O 0.471 0.331 0.038
O 0.082 0.474 0.433
O 0.731 0.439 0.873
O 0.656 0.708 0.726
O 0.136 0.626 0.611
O 0.456 0.419 0.240
O 0.825 0.914 0.142
O 0.622 0.002 0.962
Ti has 6 O at 1.70–2.11 Å; Sn has 4 to 6 O at 1.98–2.54 Å; S has 2 or 4 O at 1.42–1.52 Å.
By those neighbours, no two Ti share an anion; no two Sn share an anion; no two S share an anion. All the bonds between cations and anions together form a three-dimensional network.

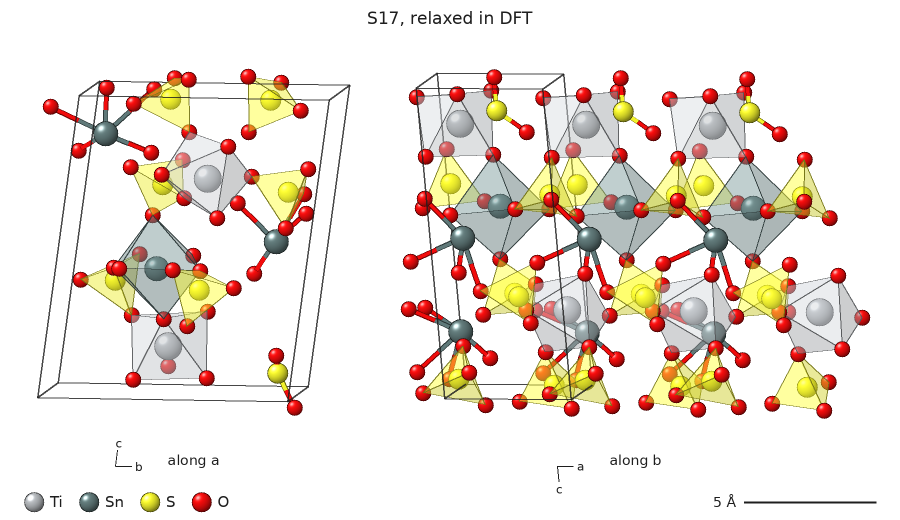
S17, relaxed in DFT, seen along a (left) and along b (right), with its conventional cell outlined. Polyhedra are drawn round Ti, Sn and S where four to nine neighbours enclose it.

Volume 14.07 Å³/atom. Energy +4.7 meV/atom above DFT's lowest, where the learned potential had +6.3 above its own lowest of these.
On the final k-mesh, 5×3×2, the largest force is 0.021 eV/Å.
The gap is 2.66 eV, and the smallest direct one 2.67 eV.
The valence top lies at k = (0.000, 0.333, 0.500) in the calculated cell's axes, and is 54% O p, 28% Sn s, 9% Sn p and 3% O s. Its inverse masses along x, y and z are 0.09, 0.04 and 0.26 per electron mass.
The conduction bottom lies at k = (0.400, 0.333, 0.000) in the calculated cell's axes, and is 86% Ti d and 11% O p. Its inverse masses along x, y and z are 0.02, 0.01 and 0.04 per electron mass.
The relaxation and the bands in r²SCAN+rVV10 took 5129 s on 16 CPU cores (AMD EPYC).
In our DFT code, on that code's own k-mesh, r²SCAN without rVV10 gives a gap of 2.66 eV and the hybrid with 32.0% exact exchange 5.09 eV. That share is 1/ε∞, with ε∞ = 3.13 from r²SCAN's linear response for F1-1, since this one's own ε∞ wasn't calculated. Adding the shift gives 5.09 eV.
The density of states per eV and atom, smeared by 0.1 eV, against the energy in eV from the valence top. An orbital's share counts only what lies in the atoms' spheres. Energies with no states are left out. Columns: total, O s, O p, S p, Ti d, Sn p.
-8.0: 0.34 0.02 0.17 0.04 0.00 0.01
-7.8: 0.32 0.02 0.16 0.03 0.01 0.00
-7.6: 0.53 0.04 0.26 0.06 0.01 0.00
-7.4: 0.48 0.04 0.24 0.05 0.01 0.00
-7.2: 0.46 0.04 0.23 0.05 0.01 0.00
-7.0: 0.52 0.05 0.26 0.06 0.00 0.00
-6.8: 0.46 0.05 0.23 0.05 0.00 0.00
-6.6: 0.56 0.06 0.27 0.06 0.00 0.00
-6.4: 0.13 0.01 0.06 0.01 0.00 0.00
-6.2: 0.02 0.00 0.01 0.00 0.00 0.00
-6.0: 0.22 0.02 0.12 0.02 0.00 0.00
-5.8: 0.36 0.02 0.17 0.03 0.00 0.00
-5.6: 0.16 0.01 0.08 0.01 0.00 0.00
-5.4: 0.23 0.01 0.11 0.02 0.00 0.00
-5.2: 0.30 0.01 0.15 0.02 0.01 0.01
-5.0: 0.23 0.01 0.13 0.00 0.00 0.01
-4.8: 0.29 0.01 0.17 0.00 0.00 0.01
-4.6: 0.36 0.01 0.21 0.00 0.01 0.00
-4.4: 0.49 0.00 0.29 0.00 0.01 0.01
-4.2: 0.64 0.01 0.40 0.00 0.01 0.01
-4.0: 0.74 0.01 0.47 0.00 0.02 0.01
-3.8: 0.73 0.01 0.47 0.00 0.01 0.01
-3.6: 0.86 0.01 0.57 0.00 0.02 0.01
-3.4: 0.91 0.01 0.61 0.00 0.01 0.01
-3.2: 0.67 0.00 0.46 0.00 0.01 0.00
-3.0: 0.57 0.00 0.39 0.00 0.01 0.00
-2.8: 0.60 0.00 0.41 0.00 0.01 0.00
-2.6: 0.45 0.00 0.32 0.00 0.01 0.00
-2.4: 0.38 0.00 0.26 0.00 0.01 0.00
-2.2: 0.65 0.00 0.45 0.00 0.02 0.00
-2.0: 0.67 0.00 0.47 0.00 0.02 0.00
-1.8: 0.80 0.00 0.58 0.00 0.02 0.01
-1.6: 0.80 0.00 0.58 0.00 0.02 0.00
-1.4: 0.84 0.00 0.61 0.01 0.01 0.00
-1.2: 0.78 0.00 0.59 0.00 0.01 0.00
-1.0: 0.71 0.00 0.54 0.00 0.00 0.00
-0.8: 0.38 0.00 0.29 0.00 0.00 0.00
-0.6: 0.17 0.00 0.13 0.00 0.00 0.00
-0.4: 0.13 0.00 0.06 0.00 0.00 0.00
-0.2: 0.20 0.00 0.09 0.00 0.00 0.01
0.0: 0.15 0.00 0.06 0.00 0.00 0.01
0.2: 0.01 0.00 0.00 0.00 0.00 0.00
2.4: 0.01 0.00 0.00 0.00 0.00 0.00
2.6: 0.16 0.00 0.01 0.00 0.12 0.00
2.8: 0.16 0.00 0.02 0.00 0.10 0.00
3.0: 0.44 0.00 0.08 0.03 0.19 0.00
3.2: 0.37 0.00 0.06 0.01 0.22 0.00
3.4: 0.14 0.00 0.02 0.00 0.09 0.00
3.6: 0.22 0.00 0.03 0.00 0.15 0.00
3.8: 0.25 0.00 0.03 0.00 0.17 0.01
4.0: 0.12 0.01 0.02 0.00 0.04 0.00
4.2: 0.11 0.01 0.02 0.00 0.02 0.00
4.4: 0.13 0.01 0.02 0.00 0.07 0.00
4.6: 0.25 0.01 0.02 0.00 0.16 0.01
4.8: 0.15 0.01 0.01 0.00 0.10 0.00
5.0: 0.01 0.00 0.00 0.00 0.00 0.00
5.2: 0.10 0.01 0.01 0.00 0.02 0.03
5.4: 0.24 0.01 0.02 0.00 0.05 0.06
5.6: 0.31 0.02 0.03 0.00 0.07 0.07
5.8: 0.22 0.01 0.02 0.00 0.04 0.05
6.0: 0.20 0.01 0.02 0.00 0.03 0.06
6.2: 0.28 0.01 0.03 0.01 0.04 0.08
6.4: 0.17 0.01 0.02 0.00 0.02 0.05
6.6: 0.20 0.01 0.02 0.00 0.01 0.07
6.8: 0.04 0.00 0.01 0.00 0.00 0.01
7.0: 0.11 0.01 0.02 0.00 0.01 0.01
7.2: 0.14 0.01 0.02 0.00 0.01 0.01
7.4: 0.14 0.01 0.02 0.01 0.00 0.01
7.6: 0.28 0.02 0.04 0.01 0.00 0.04
7.8: 0.19 0.01 0.03 0.01 0.00 0.03
8.0: 0.22 0.01 0.04 0.01 0.00 0.02
8.2: 0.19 0.01 0.04 0.01 0.00 0.02
8.4: 0.32 0.02 0.06 0.02 0.00 0.03
8.6: 0.30 0.02 0.06 0.02 0.00 0.02
8.8: 0.35 0.02 0.07 0.03 0.00 0.01
9.0: 0.47 0.02 0.11 0.04 0.01 0.01
9.2: 0.54 0.02 0.13 0.05 0.01 0.01
9.4: 0.55 0.02 0.13 0.05 0.01 0.01
9.6: 0.62 0.02 0.15 0.06 0.01 0.01
9.8: 0.56 0.02 0.14 0.05 0.01 0.01
10.0: 0.54 0.02 0.14 0.05 0.01 0.01
10.2: 0.47 0.01 0.12 0.04 0.01 0.01
10.4: 0.40 0.01 0.10 0.03 0.01 0.01

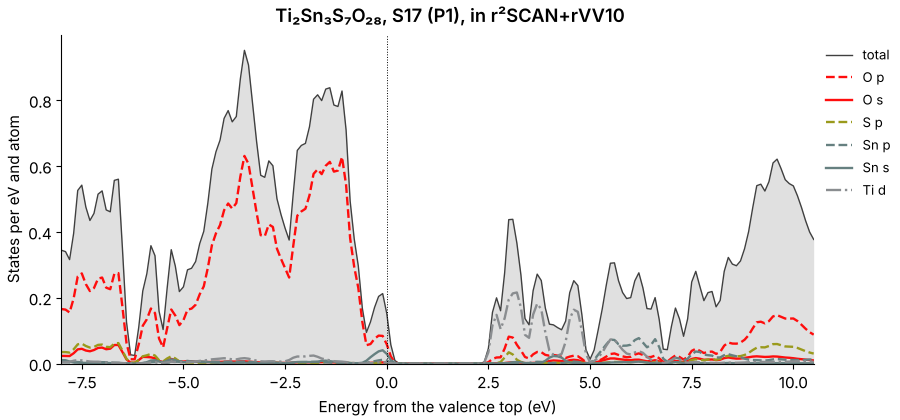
Density of states of S17, smeared by 0.1 eV. The gap on the k-mesh is 2.66 eV. The valence top has most weight on O p, and the conduction bottom on Ti d. No bands along a path were calculated for this cell of 40 atoms.

S21, an ordered state, has 40 atoms in the cell that was calculated.
Its relaxation, from the learned potential's structure, with the volume in Å³/atom, the pressure in GPa, the largest force in eV/Å and the energy in meV/atom above the last step's:
14.275 +1.48 0.400 +2.98
13.991 +2.06 0.408 +3.53
14.282 -0.32 0.483 +1.63
14.287 -0.58 0.247 +1.86
14.272 +0.05 0.123 +1.23
14.270 +0.01 0.426 +1.19
14.280 -0.12 0.243 +0.95
14.288 -0.18 0.349 +1.03
14.299 -0.13 0.260 +0.67
14.317 -0.18 0.218 +0.52
14.312 -0.21 0.424 +0.41
14.320 -0.10 0.362 +0.31
14.285 +0.01 0.227 +0.21
14.285 -0.07 0.431 +0.22
14.310 -0.34 0.517 +0.26
14.289 +0.12 0.281 +0.23
14.288 -0.21 0.255 +0.05
14.291 +0.12 0.232 +0.14
14.282 -0.06 0.132 +0.03
14.276 +0.09 0.201 +0.04
14.283 -0.10 0.030 0.00
Relaxed:
P1; a 4.897, b 9.982, c 12.056, α 78.6, β 83.7, γ 83.1
Ti 0.942 0.554 0.737
Ti 0.219 0.431 0.141
Sn 0.223 0.802 0.495
Sn 0.991 0.058 0.831
Sn 0.466 0.362 0.408
S 0.020 0.176 0.351
S 0.090 0.693 0.948
S 0.498 0.348 0.690
S 0.634 0.860 0.673
S 0.753 0.347 0.986
S 0.939 0.579 0.355
S 0.656 0.897 0.074
O 0.800 0.705 0.992
O 0.421 0.316 0.582
O 0.120 0.036 0.349
O 0.160 0.234 0.434
O 0.633 0.224 0.754
O 0.200 0.825 0.915
O 0.896 0.416 0.056
O 0.834 0.716 0.367
O 0.808 0.878 0.564
O 0.707 0.946 0.747
O 0.770 0.473 0.428
O 0.896 0.214 0.975
O 0.234 0.385 0.755
O 0.721 0.185 0.396
O 0.126 0.619 0.851
O 0.677 0.461 0.661
O 0.264 0.605 0.037
O 0.047 0.264 0.238
O 0.959 0.556 0.237
O 0.343 0.894 0.648
O 0.465 0.329 0.042
O 0.217 0.547 0.402
O 0.719 0.439 0.877
O 0.664 0.713 0.732
O 0.125 0.625 0.618
O 0.462 0.413 0.240
O 0.898 0.905 0.129
O 0.637 0.989 0.963
Ti has 6 O at 1.69–2.11 Å; Sn has 3 to 6 O at 1.99–2.52 Å; S has 2 or 4 O at 1.43–1.51 Å.
By those neighbours, no two Ti share an anion; no two Sn share an anion; no two S share an anion. All the bonds between cations and anions together form a three-dimensional network.

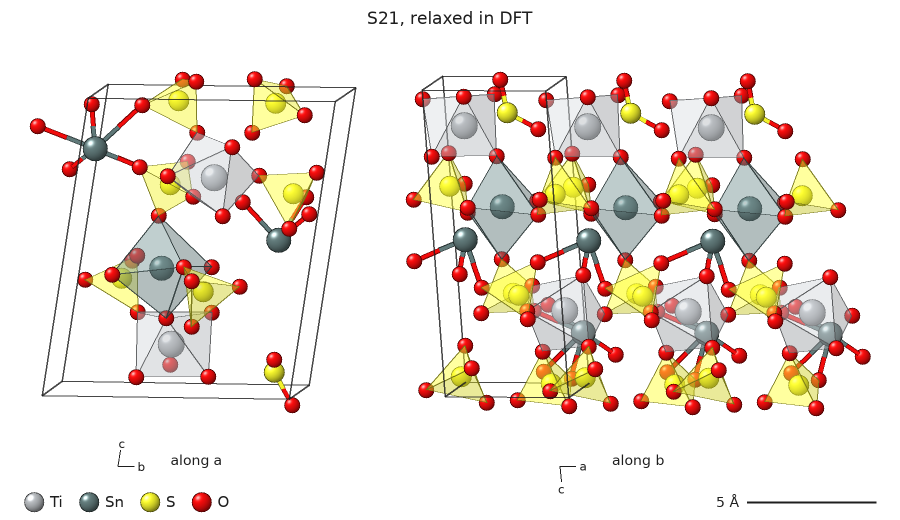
S21, relaxed in DFT, seen along a (left) and along b (right), with its conventional cell outlined. Polyhedra are drawn round Ti, Sn and S where four to nine neighbours enclose it.

Volume 14.28 Å³/atom. Energy +9.4 meV/atom above DFT's lowest, where the learned potential had +10.5 above its own lowest of these.
On the final k-mesh, 5×3×2, the largest force is 0.032 eV/Å.
The gap is 2.70 eV, and direct to within 0.005 eV.
The valence top lies at k = (0.000, 0.333, 0.500) in the calculated cell's axes, and is 52% O p, 28% Sn s, 10% Sn p, 3% Ti d and 3% O s. Its inverse masses along x, y and z are 0.06, 0.02 and 0.24 per electron mass.
The conduction bottom lies at k = (-0.200, 0.333, 0.000) in the calculated cell's axes, and is 87% Ti d and 10% O p. Its inverse masses along x, y and z are 0.00, 0.03 and 0.03 per electron mass.
The relaxation and the bands in r²SCAN+rVV10 took 7052 s on 16 CPU cores (AMD EPYC).
In our DFT code, on that code's own k-mesh, r²SCAN without rVV10 gives a gap of 2.70 eV and the hybrid with 32.0% exact exchange 5.13 eV. That share is 1/ε∞, with ε∞ = 3.13 from r²SCAN's linear response for F1-1, since this one's own ε∞ wasn't calculated. Adding the shift gives 5.13 eV.
The density of states per eV and atom, smeared by 0.1 eV, against the energy in eV from the valence top. An orbital's share counts only what lies in the atoms' spheres. Energies with no states are left out. Columns: total, O s, O p, S p, Ti d, Sn p.
-8.0: 0.34 0.02 0.16 0.03 0.00 0.01
-7.8: 0.32 0.02 0.16 0.03 0.01 0.00
-7.6: 0.45 0.04 0.23 0.05 0.01 0.00
-7.4: 0.50 0.04 0.25 0.06 0.01 0.00
-7.2: 0.38 0.03 0.19 0.04 0.00 0.00
-7.0: 0.49 0.05 0.24 0.05 0.01 0.00
-6.8: 0.63 0.06 0.31 0.07 0.00 0.00
-6.6: 0.59 0.06 0.29 0.07 0.00 0.00
-6.4: 0.10 0.01 0.05 0.01 0.00 0.00
-6.2: 0.07 0.01 0.04 0.01 0.00 0.00
-6.0: 0.20 0.02 0.10 0.02 0.00 0.00
-5.8: 0.29 0.01 0.13 0.03 0.00 0.00
-5.6: 0.17 0.01 0.08 0.01 0.00 0.00
-5.4: 0.18 0.01 0.08 0.01 0.00 0.00
-5.2: 0.32 0.01 0.15 0.02 0.01 0.00
-5.0: 0.23 0.01 0.13 0.00 0.00 0.01
-4.8: 0.23 0.01 0.13 0.00 0.00 0.01
-4.6: 0.39 0.01 0.23 0.00 0.01 0.01
-4.4: 0.44 0.00 0.26 0.00 0.01 0.00
-4.2: 0.62 0.00 0.38 0.00 0.01 0.01
-4.0: 0.74 0.01 0.46 0.00 0.02 0.01
-3.8: 0.75 0.01 0.48 0.00 0.01 0.01
-3.6: 0.83 0.01 0.54 0.00 0.01 0.01
-3.4: 0.93 0.01 0.62 0.00 0.02 0.01
-3.2: 0.74 0.00 0.50 0.00 0.01 0.00
-3.0: 0.60 0.00 0.41 0.00 0.01 0.00
-2.8: 0.61 0.00 0.42 0.00 0.01 0.00
-2.6: 0.48 0.00 0.34 0.00 0.01 0.00
-2.4: 0.38 0.00 0.26 0.00 0.01 0.00
-2.2: 0.51 0.00 0.35 0.00 0.01 0.00
-2.0: 0.59 0.00 0.41 0.00 0.02 0.00
-1.8: 0.79 0.00 0.56 0.00 0.03 0.01
-1.6: 0.91 0.00 0.66 0.00 0.02 0.00
-1.4: 0.85 0.00 0.62 0.01 0.01 0.00
-1.2: 0.83 0.00 0.63 0.00 0.01 0.00
-1.0: 0.70 0.00 0.54 0.00 0.01 0.00
-0.8: 0.43 0.00 0.33 0.00 0.00 0.00
-0.6: 0.18 0.00 0.13 0.00 0.00 0.00
-0.4: 0.15 0.00 0.07 0.00 0.00 0.00
-0.2: 0.15 0.00 0.06 0.00 0.00 0.01
0.0: 0.17 0.00 0.06 0.00 0.00 0.01
0.2: 0.01 0.00 0.00 0.00 0.00 0.00
2.6: 0.11 0.00 0.01 0.00 0.08 0.00
2.8: 0.16 0.00 0.02 0.00 0.12 0.00
3.0: 0.31 0.00 0.05 0.02 0.17 0.00
3.2: 0.46 0.00 0.09 0.03 0.22 0.00
3.4: 0.21 0.00 0.03 0.01 0.12 0.00
3.6: 0.17 0.00 0.02 0.00 0.11 0.00
3.8: 0.22 0.00 0.03 0.00 0.15 0.01
4.0: 0.17 0.01 0.03 0.00 0.08 0.00
4.2: 0.14 0.01 0.03 0.00 0.03 0.00
4.4: 0.11 0.01 0.02 0.00 0.05 0.00
4.6: 0.24 0.01 0.03 0.00 0.15 0.01
4.8: 0.19 0.01 0.02 0.00 0.12 0.00
5.0: 0.02 0.00 0.00 0.00 0.01 0.00
5.2: 0.11 0.01 0.01 0.00 0.02 0.03
5.4: 0.26 0.01 0.02 0.00 0.05 0.07
5.6: 0.33 0.02 0.03 0.01 0.08 0.08
5.8: 0.27 0.01 0.03 0.01 0.06 0.07
6.0: 0.22 0.01 0.02 0.00 0.03 0.06
6.2: 0.17 0.01 0.02 0.00 0.02 0.05
6.4: 0.23 0.01 0.03 0.01 0.02 0.07
6.6: 0.15 0.01 0.02 0.00 0.02 0.04
6.8: 0.01 0.00 0.00 0.00 0.00 0.00
7.0: 0.05 0.00 0.01 0.00 0.00 0.00
7.2: 0.14 0.01 0.02 0.00 0.01 0.01
7.4: 0.15 0.01 0.02 0.00 0.01 0.01
7.6: 0.24 0.01 0.04 0.01 0.01 0.03
7.8: 0.21 0.01 0.03 0.01 0.00 0.03
8.0: 0.23 0.01 0.04 0.01 0.00 0.03
8.2: 0.26 0.02 0.05 0.02 0.00 0.03
8.4: 0.27 0.02 0.05 0.02 0.00 0.03
8.6: 0.26 0.01 0.05 0.02 0.00 0.02
8.8: 0.43 0.02 0.09 0.04 0.00 0.02
9.0: 0.49 0.02 0.11 0.04 0.01 0.01
9.2: 0.51 0.02 0.12 0.04 0.01 0.01
9.4: 0.56 0.02 0.13 0.05 0.01 0.01
9.6: 0.57 0.02 0.14 0.05 0.01 0.01
9.8: 0.59 0.02 0.14 0.05 0.01 0.01
10.0: 0.59 0.02 0.14 0.05 0.01 0.01
10.2: 0.46 0.01 0.11 0.04 0.01 0.01
10.4: 0.43 0.01 0.10 0.04 0.01 0.01

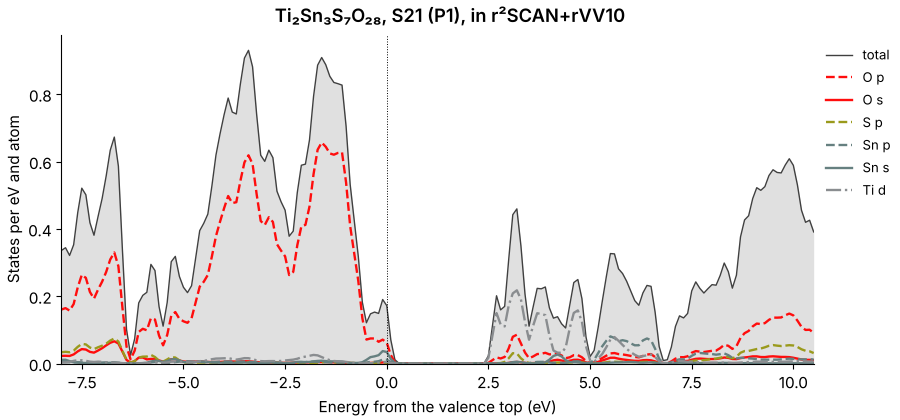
Density of states of S21, smeared by 0.1 eV. The gap on the k-mesh is 2.70 eV. The valence top has most weight on O p, and the conduction bottom on Ti d. No bands along a path were calculated for this cell of 40 atoms.

S22, an ordered state, has 40 atoms in the cell that was calculated.
Its relaxation, from the learned potential's structure, with the volume in Å³/atom, the pressure in GPa, the largest force in eV/Å and the energy in meV/atom above the last step's:
14.201 +1.45 0.396 +1.70
13.918 +1.98 0.404 +2.05
14.191 -0.23 0.924 +0.89
14.159 -0.97 0.338 +0.83
14.150 +0.01 0.098 +0.42
14.163 +0.32 0.164 +0.20
14.141 -0.05 0.094 +0.04
14.139 -0.13 0.062 +0.03
14.131 -0.03 0.031 0.00
Relaxed:
P1; a 4.973, b 10.077, c 12.184, α 68.9, β 86.2, γ 82.9
Ti 0.200 0.480 0.718
Ti 0.900 0.353 0.392
Sn 0.594 0.460 0.124
Sn 0.004 0.821 0.481
Sn 0.265 0.986 0.836
S 0.466 0.169 0.347
S 0.783 0.779 0.016
S 0.759 0.275 0.688
S 0.439 0.769 0.684
S 0.112 0.423 0.958
S 0.344 0.570 0.339
S 0.847 0.043 0.109
O 0.555 0.894 0.976
O 0.885 0.281 0.574
O 0.436 0.026 0.360
O 0.718 0.180 0.401
O 0.709 0.132 0.761
O 0.016 0.809 0.933
O 0.254 0.493 0.024
O 0.368 0.707 0.345
O 0.608 0.812 0.576
O 0.525 0.820 0.772
O 0.081 0.519 0.391
O 0.295 0.319 0.926
O 0.499 0.372 0.665
O 0.242 0.232 0.408
O 0.688 0.646 0.006
O 0.943 0.331 0.749
O 0.847 0.757 0.135
O 0.464 0.262 0.218
O 0.360 0.573 0.215
O 0.155 0.829 0.651
O 0.875 0.359 0.033
O 0.555 0.459 0.409
O 0.003 0.534 0.849
O 0.460 0.609 0.733
O 0.064 0.597 0.593
O 0.884 0.417 0.240
O 0.974 0.038 0.213
O 0.024 0.056 0.008
Ti has 5 or 6 O at 1.67–2.07 Å, not counting any longer bonds; Sn has 3 or 6 O at 1.99–2.31 Å; S has 2 or 4 O at 1.42–1.53 Å.
By those neighbours, no two Ti share an anion; no two Sn share an anion; no two S share an anion. All the bonds between cations and anions together form isolated groups and sheets.

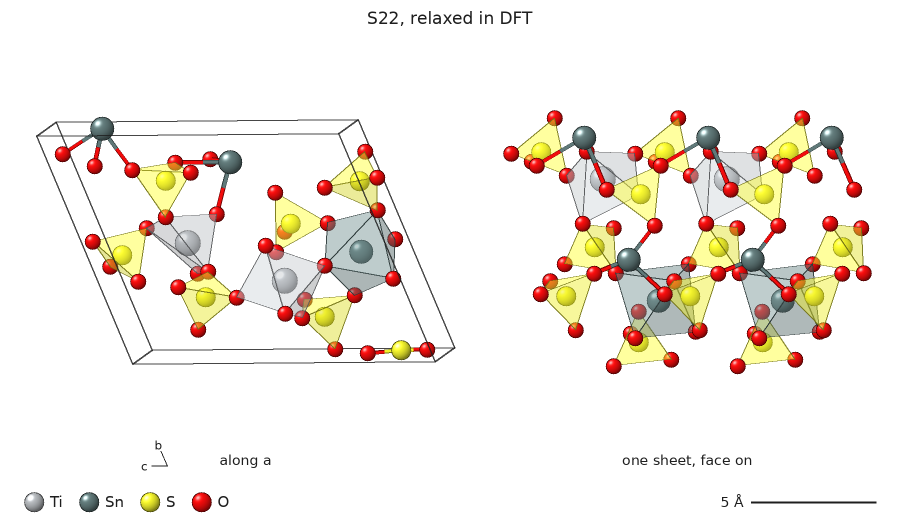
S22, relaxed in DFT, seen along a (left) and as one sheet, face on (right), with its conventional cell outlined. Polyhedra are drawn round Ti, Sn and S where four to nine neighbours enclose it.

Volume 14.13 Å³/atom. Energy +11.6 meV/atom above DFT's lowest, where the learned potential had +11.0 above its own lowest of these.
On the final k-mesh, 5×3×2, the largest force is 0.029 eV/Å.
The gap is 2.28 eV, and the smallest direct one 2.51 eV.
The valence top lies at k = (0.400, 0.000, 0.000) in the calculated cell's axes, and is 64% O p, 25% Sn s and 6% Sn p. Its inverse masses along x, y and z are 0.60, 0.13 and 0.03 per electron mass.
The conduction bottom lies at k = (0.000, 0.333, 0.000) in the calculated cell's axes, and is 90% Ti d and 6% O p. Its inverse masses along x, y and z are 0.66, 0.04 and 0.00 per electron mass.
The relaxation and the bands in r²SCAN+rVV10 took 3358 s on 16 CPU cores (AMD EPYC).
In our DFT code, on that code's own k-mesh, r²SCAN without rVV10 gives a gap of 2.23 eV and the hybrid with 32.0% exact exchange 4.75 eV. That share is 1/ε∞, with ε∞ = 3.13 from r²SCAN's linear response for F1-1, since this one's own ε∞ wasn't calculated. Adding the shift gives 4.79 eV.
The density of states per eV and atom, smeared by 0.1 eV, against the energy in eV from the valence top. An orbital's share counts only what lies in the atoms' spheres. Energies with no states are left out. Columns: total, O s, O p, S p, Ti d, Sn p.
-8.0: 0.46 0.04 0.23 0.05 0.01 0.00
-7.8: 0.41 0.03 0.21 0.05 0.01 0.00
-7.6: 0.42 0.04 0.21 0.05 0.00 0.00
-7.4: 0.36 0.03 0.18 0.04 0.00 0.00
-7.2: 0.44 0.04 0.22 0.05 0.00 0.00
-7.0: 0.47 0.05 0.23 0.05 0.00 0.00
-6.8: 0.31 0.03 0.15 0.03 0.00 0.00
-6.6: 0.13 0.02 0.06 0.01 0.00 0.00
-6.4: 0.19 0.02 0.09 0.02 0.00 0.00
-6.2: 0.22 0.02 0.11 0.02 0.00 0.00
-6.0: 0.23 0.01 0.11 0.02 0.00 0.00
-5.8: 0.42 0.02 0.20 0.04 0.01 0.01
-5.6: 0.23 0.01 0.11 0.02 0.00 0.00
-5.4: 0.18 0.01 0.09 0.01 0.01 0.00
-5.2: 0.19 0.00 0.11 0.00 0.01 0.00
-5.0: 0.44 0.01 0.26 0.00 0.01 0.01
-4.8: 0.59 0.01 0.35 0.01 0.01 0.01
-4.6: 0.56 0.01 0.34 0.01 0.01 0.01
-4.4: 0.55 0.01 0.34 0.00 0.01 0.00
-4.2: 0.72 0.01 0.45 0.00 0.01 0.01
-4.0: 0.81 0.01 0.52 0.00 0.01 0.01
-3.8: 0.76 0.01 0.50 0.00 0.01 0.01
-3.6: 0.87 0.01 0.58 0.00 0.01 0.01
-3.4: 0.90 0.01 0.62 0.00 0.01 0.00
-3.2: 0.60 0.00 0.42 0.00 0.01 0.00
-3.0: 0.29 0.00 0.20 0.00 0.00 0.00
-2.8: 0.43 0.00 0.29 0.00 0.01 0.00
-2.6: 0.66 0.00 0.45 0.00 0.03 0.00
-2.4: 0.52 0.00 0.36 0.00 0.02 0.00
-2.2: 0.64 0.00 0.46 0.00 0.02 0.00
-2.0: 0.87 0.00 0.64 0.00 0.01 0.00
-1.8: 0.84 0.00 0.63 0.00 0.01 0.00
-1.6: 0.90 0.00 0.67 0.00 0.01 0.00
-1.4: 0.80 0.00 0.60 0.01 0.00 0.00
-1.2: 0.50 0.00 0.38 0.00 0.00 0.00
-1.0: 0.17 0.00 0.13 0.00 0.00 0.00
-0.8: 0.18 0.00 0.12 0.00 0.00 0.00
-0.6: 0.21 0.00 0.08 0.00 0.00 0.01
-0.4: 0.11 0.00 0.04 0.00 0.00 0.01
-0.2: 0.08 0.00 0.04 0.00 0.00 0.00
0.0: 0.08 0.00 0.04 0.00 0.00 0.00
0.2: 0.01 0.00 0.00 0.00 0.00 0.00
2.2: 0.04 0.00 0.00 0.00 0.03 0.00
2.4: 0.15 0.00 0.01 0.00 0.11 0.00
2.6: 0.34 0.00 0.05 0.01 0.19 0.00
2.8: 0.48 0.00 0.09 0.03 0.21 0.00
3.0: 0.22 0.00 0.03 0.00 0.15 0.00
3.2: 0.16 0.00 0.02 0.00 0.11 0.00
3.4: 0.11 0.00 0.01 0.00 0.07 0.00
3.6: 0.19 0.01 0.04 0.00 0.07 0.00
3.8: 0.28 0.01 0.05 0.00 0.14 0.00
4.0: 0.02 0.00 0.00 0.00 0.01 0.00
4.2: 0.06 0.00 0.01 0.00 0.04 0.00
4.4: 0.28 0.01 0.03 0.00 0.17 0.01
4.6: 0.25 0.01 0.02 0.00 0.12 0.03
4.8: 0.14 0.01 0.01 0.00 0.06 0.02
5.0: 0.01 0.00 0.00 0.00 0.01 0.00
5.2: 0.13 0.01 0.01 0.00 0.03 0.03
5.4: 0.33 0.01 0.03 0.01 0.08 0.07
5.6: 0.29 0.01 0.03 0.01 0.07 0.06
5.8: 0.23 0.01 0.03 0.00 0.03 0.06
6.0: 0.18 0.01 0.02 0.00 0.01 0.05
6.2: 0.08 0.00 0.01 0.00 0.00 0.03
6.4: 0.07 0.00 0.01 0.00 0.00 0.02
6.6: 0.17 0.01 0.02 0.00 0.00 0.05
6.8: 0.06 0.00 0.01 0.00 0.00 0.02
7.0: 0.17 0.01 0.03 0.01 0.00 0.03
7.2: 0.23 0.02 0.04 0.01 0.00 0.04
7.4: 0.11 0.01 0.02 0.00 0.00 0.02
7.6: 0.10 0.01 0.01 0.00 0.00 0.01
7.8: 0.28 0.02 0.05 0.01 0.00 0.03
8.0: 0.37 0.02 0.07 0.02 0.00 0.04
8.2: 0.27 0.01 0.05 0.02 0.00 0.02
8.4: 0.27 0.01 0.05 0.02 0.00 0.02
8.6: 0.41 0.02 0.08 0.04 0.00 0.02
8.8: 0.47 0.02 0.10 0.04 0.00 0.01
9.0: 0.51 0.02 0.12 0.05 0.01 0.01
9.2: 0.64 0.02 0.15 0.06 0.01 0.01
9.4: 0.63 0.02 0.15 0.06 0.01 0.01
9.6: 0.61 0.02 0.15 0.06 0.01 0.01
9.8: 0.54 0.02 0.13 0.05 0.01 0.01
10.0: 0.49 0.01 0.12 0.04 0.01 0.01
10.2: 0.39 0.01 0.09 0.03 0.00 0.01

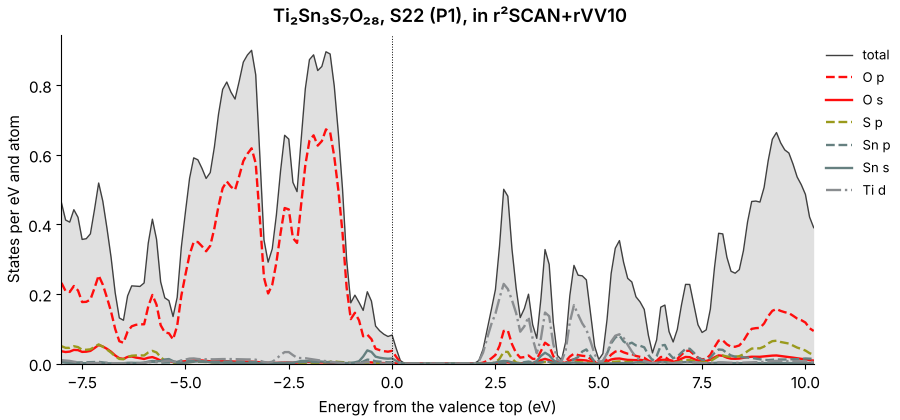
Density of states of S22, smeared by 0.1 eV. The gap on the k-mesh is 2.28 eV. The valence top has most weight on O p, and the conduction bottom on Ti d. No bands along a path were calculated for this cell of 40 atoms.

S9, an ordered state, has 40 atoms in the cell that was calculated.
Its relaxation, from the learned potential's structure, with the volume in Å³/atom, the pressure in GPa, the largest force in eV/Å and the energy in meV/atom above the last step's:
13.847 +1.51 0.394 +1.74
13.571 +2.03 0.389 +1.97
13.795 -0.18 0.103 +0.22
13.787 -0.25 0.159 +0.28
13.749 +0.07 0.150 +0.12
13.789 -0.15 0.897 +0.64
13.782 -0.01 0.209 +0.09
13.786 -0.12 0.088 +0.04
13.745 -0.04 0.142 +0.02
13.756 -0.04 0.073 +0.01
13.746 -0.10 0.048 +0.01
13.704 +0.03 0.117 +0.02
13.730 -0.03 0.017 0.00
Relaxed:
P1; a 4.930, b 9.471, c 12.261, α 76.3, β 81.7, γ 84.3
Ti 0.057 0.455 0.270
Ti 0.299 0.653 0.594
Sn 0.532 0.549 0.859
Sn 0.241 0.173 0.516
Sn 0.899 0.998 0.099
S 0.731 0.839 0.654
S 0.322 0.270 0.070
S 0.499 0.673 0.311
S 0.790 0.139 0.336
S 0.958 0.646 0.001
S 0.836 0.430 0.635
S 0.543 0.101 0.838
O 0.048 0.236 0.057
O 0.346 0.692 0.421
O 0.769 0.983 0.663
O 0.969 0.780 0.583
O 0.596 0.810 0.244
O 0.493 0.136 0.106
O 0.267 0.645 0.968
O 0.796 0.292 0.612
O 0.906 0.111 0.444
O 0.938 0.042 0.267
O 0.656 0.548 0.574
O 0.832 0.789 0.967
O 0.310 0.618 0.248
O 0.487 0.833 0.597
O 0.316 0.367 0.149
O 0.731 0.561 0.338
O 0.452 0.346 0.955
O 0.705 0.741 0.768
O 0.783 0.424 0.759
O 0.497 0.113 0.360
O 0.863 0.537 0.944
O 0.121 0.470 0.593
O 0.908 0.586 0.122
O 0.818 0.295 0.274
O 0.186 0.367 0.390
O 0.278 0.594 0.741
O 0.803 0.108 0.876
O 0.362 0.997 0.910
Ti has 6 O at 1.69–2.12 Å; Sn has 3 to 6 O at 1.99–2.61 Å (uncounted ones from 2.62); S has 2 or 4 O at 1.43–1.52 Å.
By those neighbours, no two Ti share an anion; no two Sn share an anion; no two S share an anion. All the bonds between cations and anions together form isolated groups and a three-dimensional network.

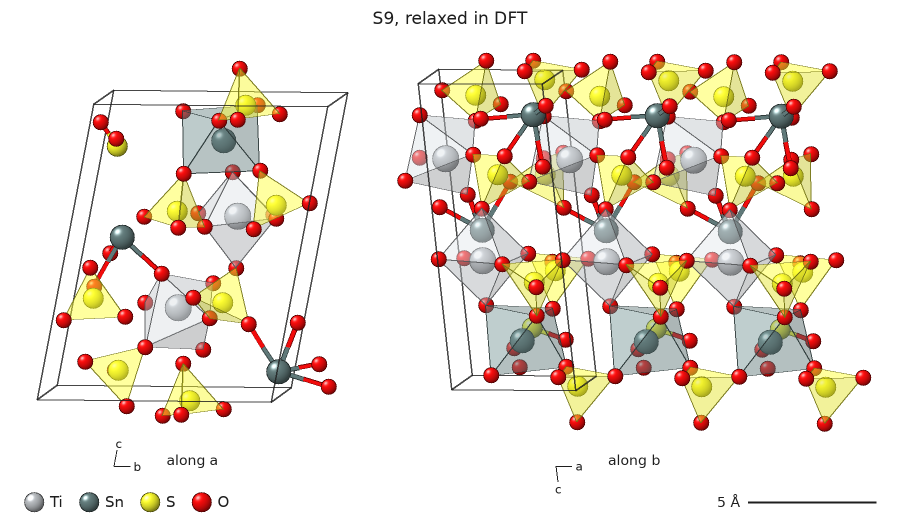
S9, relaxed in DFT, seen along a (left) and along b (right), with its conventional cell outlined. Polyhedra are drawn round Ti, Sn and S where four to nine neighbours enclose it.

Volume 13.73 Å³/atom. Energy +1.9 meV/atom above DFT's lowest, where the learned potential had +2.4 above its own lowest of these.
On the final k-mesh, 5×3×2, the largest force is 0.021 eV/Å.
The gap is 2.40 eV, and direct to within 0.005 eV.
The valence top lies at k = (0.000, 0.333, 0.500) in the calculated cell's axes, and is 59% O p, 27% Sn s and 7% Sn p. Its inverse masses along x, y and z are 0.31, 0.20 and 0.20 per electron mass.
The conduction bottom lies at k = (0.000, 0.333, 0.000) in the calculated cell's axes, and is 90% Ti d and 7% O p. Its inverse masses along x, y and z are 0.46, 0.05 and 0.01 per electron mass.
The relaxation and the bands in r²SCAN+rVV10 took 4199 s on 16 CPU cores (AMD EPYC).
In our DFT code, on that code's own k-mesh, r²SCAN without rVV10 gives a gap of 2.37 eV and the hybrid with 32.0% exact exchange 4.86 eV. That share is 1/ε∞, with ε∞ = 3.13 from r²SCAN's linear response for F1-1, since this one's own ε∞ wasn't calculated. Adding the shift gives 4.88 eV.
The density of states per eV and atom, smeared by 0.1 eV, against the energy in eV from the valence top. An orbital's share counts only what lies in the atoms' spheres. Energies with no states are left out. Columns: total, O p, S p, Ti d, Sn s, Sn p.
-8.0: 0.43 0.21 0.04 0.01 0.01 0.01
-7.8: 0.34 0.17 0.04 0.00 0.01 0.00
-7.6: 0.36 0.18 0.04 0.00 0.00 0.00
-7.4: 0.49 0.25 0.05 0.01 0.00 0.00
-7.2: 0.56 0.28 0.06 0.01 0.00 0.00
-7.0: 0.46 0.23 0.05 0.00 0.00 0.00
-6.8: 0.34 0.17 0.04 0.00 0.00 0.00
-6.6: 0.29 0.14 0.03 0.00 0.00 0.00
-6.4: 0.33 0.16 0.04 0.00 0.00 0.00
-6.2: 0.09 0.04 0.01 0.00 0.00 0.00
-6.0: 0.15 0.07 0.02 0.00 0.00 0.00
-5.8: 0.31 0.15 0.03 0.00 0.00 0.00
-5.6: 0.28 0.14 0.02 0.00 0.01 0.00
-5.4: 0.27 0.13 0.02 0.00 0.01 0.00
-5.2: 0.23 0.11 0.01 0.01 0.01 0.00
-5.0: 0.19 0.10 0.00 0.00 0.00 0.00
-4.8: 0.35 0.20 0.00 0.01 0.00 0.01
-4.6: 0.55 0.33 0.01 0.01 0.01 0.01
-4.4: 0.46 0.27 0.00 0.01 0.01 0.01
-4.2: 0.58 0.35 0.00 0.01 0.00 0.01
-4.0: 0.72 0.45 0.00 0.01 0.00 0.01
-3.8: 0.71 0.45 0.00 0.01 0.00 0.01
-3.6: 0.76 0.50 0.00 0.01 0.00 0.01
-3.4: 0.85 0.57 0.00 0.01 0.00 0.00
-3.2: 0.69 0.47 0.00 0.01 0.00 0.00
-3.0: 0.64 0.44 0.00 0.01 0.00 0.00
-2.8: 0.60 0.42 0.00 0.01 0.00 0.00
-2.6: 0.58 0.41 0.00 0.01 0.00 0.00
-2.4: 0.40 0.27 0.00 0.01 0.00 0.00
-2.2: 0.60 0.41 0.00 0.03 0.01 0.00
-2.0: 0.67 0.47 0.00 0.02 0.01 0.00
-1.8: 0.81 0.58 0.00 0.02 0.01 0.01
-1.6: 0.84 0.62 0.00 0.02 0.01 0.00
-1.4: 0.72 0.53 0.00 0.01 0.00 0.00
-1.2: 0.81 0.60 0.01 0.01 0.00 0.00
-1.0: 0.65 0.49 0.00 0.00 0.00 0.00
-0.8: 0.50 0.39 0.00 0.00 0.00 0.00
-0.6: 0.10 0.08 0.00 0.00 0.00 0.00
-0.4: 0.05 0.02 0.00 0.00 0.01 0.00
-0.2: 0.31 0.12 0.00 0.00 0.06 0.02
0.0: 0.14 0.06 0.00 0.00 0.03 0.01
0.2: 0.01 0.00 0.00 0.00 0.00 0.00
2.2: 0.01 0.00 0.00 0.01 0.00 0.00
2.4: 0.12 0.01 0.00 0.09 0.00 0.00
2.6: 0.14 0.02 0.00 0.10 0.00 0.00
2.8: 0.27 0.05 0.01 0.13 0.01 0.00
3.0: 0.55 0.10 0.03 0.29 0.00 0.00
3.2: 0.16 0.02 0.00 0.11 0.00 0.00
3.4: 0.02 0.00 0.00 0.01 0.00 0.00
3.6: 0.19 0.02 0.00 0.13 0.00 0.00
3.8: 0.24 0.04 0.00 0.15 0.01 0.00
4.0: 0.20 0.04 0.00 0.08 0.03 0.00
4.2: 0.10 0.02 0.00 0.02 0.02 0.00
4.4: 0.10 0.01 0.00 0.07 0.00 0.00
4.6: 0.31 0.03 0.01 0.21 0.00 0.00
4.8: 0.08 0.01 0.00 0.06 0.00 0.00
5.0: 0.03 0.00 0.00 0.01 0.00 0.01
5.2: 0.22 0.02 0.00 0.04 0.00 0.07
5.4: 0.24 0.02 0.00 0.04 0.00 0.07
5.6: 0.15 0.02 0.00 0.06 0.00 0.02
5.8: 0.14 0.02 0.00 0.06 0.00 0.02
6.0: 0.22 0.02 0.01 0.02 0.00 0.07
6.2: 0.29 0.03 0.01 0.04 0.00 0.08
6.4: 0.22 0.03 0.00 0.03 0.00 0.06
6.6: 0.06 0.01 0.00 0.00 0.00 0.02
6.8: 0.16 0.02 0.00 0.00 0.00 0.05
7.0: 0.06 0.01 0.00 0.00 0.00 0.02
7.2: 0.16 0.02 0.00 0.01 0.01 0.02
7.4: 0.16 0.02 0.01 0.01 0.00 0.02
7.6: 0.24 0.04 0.01 0.00 0.00 0.04
7.8: 0.13 0.02 0.01 0.00 0.00 0.02
8.0: 0.20 0.03 0.01 0.00 0.00 0.02
8.2: 0.22 0.04 0.01 0.00 0.00 0.03
8.4: 0.25 0.04 0.02 0.00 0.00 0.03
8.6: 0.32 0.06 0.03 0.00 0.00 0.03
8.8: 0.30 0.06 0.02 0.00 0.00 0.02
9.0: 0.46 0.10 0.04 0.00 0.00 0.01
9.2: 0.57 0.13 0.05 0.00 0.00 0.01
9.4: 0.56 0.13 0.05 0.01 0.00 0.01
9.6: 0.64 0.16 0.06 0.01 0.00 0.01
9.8: 0.55 0.14 0.05 0.01 0.00 0.01
10.0: 0.58 0.15 0.05 0.01 0.00 0.01
10.2: 0.55 0.14 0.05 0.01 0.00 0.01
10.4: 0.47 0.11 0.04 0.01 0.00 0.01

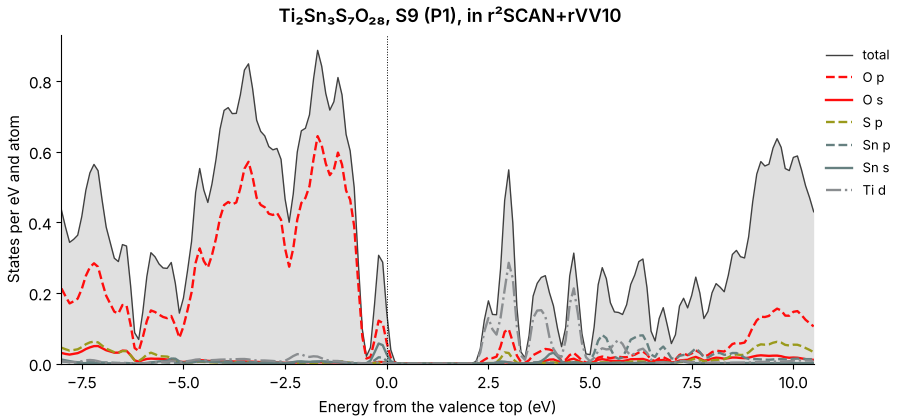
Density of states of S9, smeared by 0.1 eV. The gap on the k-mesh is 2.40 eV. The valence top has most weight on O p, and the conduction bottom on Ti d. No bands along a path were calculated for this cell of 40 atoms.
